# The electronic structure of ZnSb12O19, state by state

The nominal charges in ZnSb12O19 are Zn +2, Sb +3 and O -2. A search with a learned interatomic potential found its low states, of which a few were chosen to stand for the rest. The states were relaxed in DFT (VASP 6.6.1, r²SCAN+rVV10, PAW, a cutoff of 600 eV, no spin-orbit coupling and no U), keeping their symmetry. They were picked by the potential's energies, as the lowest states of the close polymorphs and of some unlike ones, with samples of the orderings, so some low states are left out. The relaxations used a coarser k-mesh than the final energies and bands. A structure is given by its space group, its conventional cell in Å and degrees, and one atom of each site, with its Wyckoff position and fractional coordinates. Wave vectors and meshes refer to the primitive cell that was calculated, which isn't always the one printed. An atom's neighbours are those within 1.2 times the distance of its nearest, with each distance scaled by the two atoms' covalent radii, and any within the sum of those radii.

F1-SQS, a special quasirandom structure of polymorph S1, has 64 atoms in the cell that was calculated.
Its relaxation, from the learned potential's structure, with the volume in Å³/atom, the pressure in GPa, the largest force in eV/Å and the energy in meV/atom above the last step's:
16.539 +2.04 0.552 +2.23
16.831 +1.65 0.557 +2.36
16.745 -0.16 0.163 +0.35
16.641 -0.39 0.157 +0.62
16.613 +0.10 0.091 +0.12
16.620 +0.10 0.139 +0.29
16.662 +0.01 0.023 0.00
Relaxed:
P1; a 9.660, b 9.818, c 12.200, α 73.5, β 74.1, γ 84.4
Zn 0.604 0.144 0.530
Zn 0.393 0.610 0.527
Sb 0.014 0.958 0.547
Sb 0.362 0.931 0.900
Sb 0.926 0.588 0.644
Sb 0.090 0.348 0.889
Sb 0.828 0.177 0.772
Sb 0.168 0.686 0.803
Sb 0.189 0.137 0.669
Sb 0.802 0.792 0.886
Sb 0.471 0.333 0.770
Sb 0.580 0.698 0.689
Sb 0.657 0.404 0.013
Sb 0.001 0.968 0.052
Sb 0.414 0.948 0.458
Sb 0.935 0.588 0.161
Sb 0.077 0.345 0.398
Sb 0.615 0.072 0.069
Sb 0.830 0.178 0.252
Sb 0.205 0.785 0.313
Sb 0.194 0.166 0.182
Sb 0.808 0.813 0.385
Sb 0.417 0.353 0.350
Sb 0.563 0.688 0.186
Sb 0.334 0.581 0.050
Sb 0.695 0.456 0.451
O 0.268 0.311 0.768
O 0.012 0.239 0.780
O 0.458 0.019 0.584
O 0.777 0.993 0.900
O 0.213 0.973 0.559
O 0.214 0.992 0.807
O 0.976 0.773 0.667
O 0.998 0.756 0.908
O 0.513 0.767 0.527
O 0.297 0.738 0.910
O 0.198 0.500 0.917
O 0.019 0.525 0.791
O 0.731 0.545 0.753
O 0.769 0.741 0.563
O 0.567 0.288 0.621
O 0.721 0.238 0.934
O 0.987 0.048 0.687
O 0.468 0.536 0.680
O 0.488 0.483 0.954
O 0.255 0.283 0.287
O 0.012 0.239 0.281
O 0.764 0.013 0.151
O 0.771 0.013 0.393
O 0.222 0.954 0.041
O 0.233 0.991 0.295
O 0.978 0.777 0.168
O 0.006 0.800 0.408
O 0.466 0.734 0.044
O 0.273 0.757 0.457
O 0.240 0.459 0.405
O 0.996 0.521 0.314
O 0.735 0.563 0.268
O 0.749 0.717 0.062
O 0.551 0.241 0.135
O 0.735 0.274 0.410
O 0.007 0.058 0.180
O 0.500 0.495 0.193
O 0.497 0.493 0.429
Zn has 3 or 4 O at 1.82–2.09 Å; Sb has 3 or 4 O at 1.92–2.35 Å (uncounted ones from 2.32).
By those neighbours, no two Zn share an anion; the Sb polyhedra share corners and edges with one another and form a three-dimensional network. All the bonds between cations and anions together form a three-dimensional network.

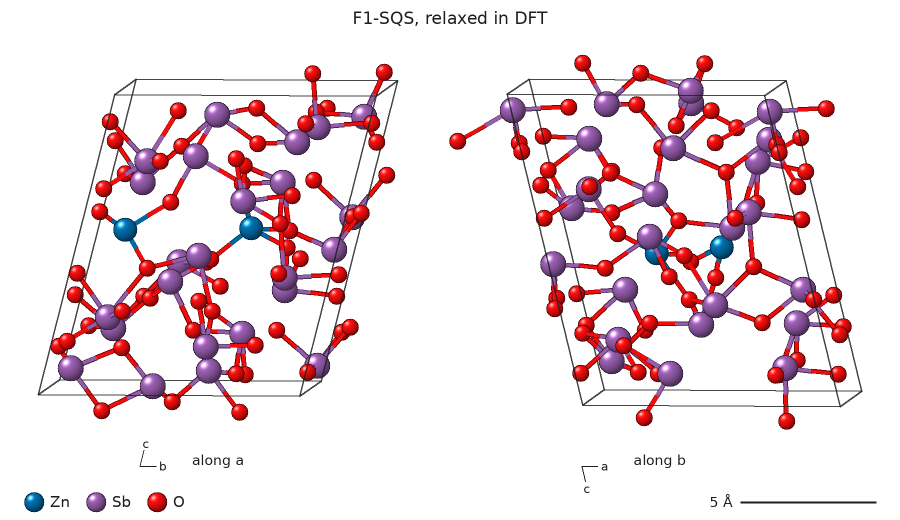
F1-SQS, relaxed in DFT, seen along a (left) and along b (right), with its conventional cell outlined.

Volume 16.66 Å³/atom. Energy +26.0 meV/atom above DFT's lowest, where the learned potential had +28.1 above its own lowest of these.
On the final k-mesh, 3×3×2, the largest force is 0.026 eV/Å.
The gap is 2.93 eV, and the smallest direct one 2.94 eV.
The valence top lies at k = (0.000, 0.000, 0.000) in the calculated cell's axes, and is 61% O p, 18% Sb s and 16% Sb p. Its inverse masses along x, y and z are 0.03, 0.01 and 0.33 per electron mass.
The conduction bottom lies at k = (0.333, 0.000, 0.500) in the calculated cell's axes, and is 43% Sb p, 28% O p, 9% O s, 7% Sb d and 7% Sb s. Its inverse masses along x, y and z are 0.40, 0.12 and 0.37 per electron mass.
The relaxation and the bands in r²SCAN+rVV10 took 33431 s on 16 CPU cores (Intel(R) Xeon(R) Processor @ 2.80GHz).
In our DFT code, on that code's own k-mesh, r²SCAN without rVV10 gives a gap of 2.94 eV and the hybrid with 21.1% exact exchange 4.29 eV. That share is 1/ε∞, with ε∞ = 4.74 from r²SCAN's linear response for S1, since this one's own ε∞ wasn't calculated. Adding the shift gives 4.29 eV.
The density of states per eV and atom, smeared by 0.1 eV, against the energy in eV from the valence top. An orbital's share counts only what lies in the atoms' spheres. Energies with no states are left out. Columns: total, O p, Zn d, Sb s, Sb p.
-8.0: 0.20 0.05 0.00 0.07 0.01
-7.8: 0.16 0.04 0.00 0.06 0.01
-7.6: 0.18 0.05 0.00 0.06 0.01
-7.4: 0.18 0.05 0.00 0.06 0.01
-7.2: 0.14 0.04 0.00 0.05 0.01
-7.0: 0.14 0.04 0.00 0.04 0.01
-6.8: 0.09 0.02 0.00 0.03 0.00
-6.6: 0.12 0.03 0.01 0.03 0.01
-6.4: 0.13 0.04 0.01 0.03 0.01
-6.2: 0.28 0.09 0.07 0.02 0.03
-6.0: 0.43 0.15 0.11 0.02 0.05
-5.8: 0.53 0.18 0.16 0.01 0.05
-5.6: 0.67 0.22 0.21 0.02 0.07
-5.4: 0.74 0.23 0.24 0.02 0.07
-5.2: 0.67 0.24 0.17 0.02 0.08
-5.0: 0.64 0.25 0.12 0.01 0.08
-4.8: 0.61 0.26 0.08 0.01 0.08
-4.6: 0.52 0.24 0.04 0.01 0.07
-4.4: 0.54 0.25 0.03 0.01 0.07
-4.2: 0.49 0.23 0.02 0.01 0.06
-4.0: 0.54 0.27 0.02 0.01 0.07
-3.8: 0.55 0.28 0.02 0.01 0.07
-3.6: 0.58 0.30 0.02 0.01 0.07
-3.4: 0.58 0.31 0.01 0.01 0.06
-3.2: 0.67 0.38 0.01 0.01 0.07
-3.0: 0.67 0.38 0.01 0.01 0.06
-2.8: 0.68 0.40 0.01 0.01 0.05
-2.6: 0.77 0.47 0.01 0.01 0.05
-2.4: 0.85 0.53 0.01 0.01 0.04
-2.2: 0.86 0.56 0.01 0.01 0.04
-2.0: 0.88 0.58 0.01 0.01 0.03
-1.8: 0.85 0.57 0.01 0.01 0.03
-1.6: 0.65 0.43 0.01 0.01 0.03
-1.4: 0.59 0.37 0.01 0.02 0.03
-1.2: 0.59 0.34 0.01 0.03 0.05
-1.0: 0.59 0.31 0.01 0.05 0.06
-0.8: 0.64 0.33 0.01 0.06 0.07
-0.6: 0.63 0.31 0.01 0.07 0.07
-0.4: 0.53 0.26 0.00 0.06 0.06
-0.2: 0.38 0.18 0.00 0.05 0.04
0.0: 0.19 0.09 0.00 0.02 0.02
0.2: 0.01 0.01 0.00 0.00 0.00
2.8: 0.03 0.00 0.00 0.00 0.01
3.0: 0.19 0.03 0.00 0.01 0.05
3.2: 0.21 0.03 0.00 0.01 0.05
3.4: 0.23 0.03 0.00 0.01 0.06
3.6: 0.31 0.04 0.00 0.01 0.08
3.8: 0.37 0.05 0.00 0.01 0.10
4.0: 0.39 0.06 0.00 0.01 0.11
4.2: 0.42 0.06 0.00 0.02 0.11
4.4: 0.50 0.08 0.00 0.02 0.13
4.6: 0.44 0.07 0.00 0.02 0.12
4.8: 0.45 0.07 0.00 0.02 0.13
5.0: 0.44 0.08 0.00 0.02 0.13
5.2: 0.42 0.07 0.00 0.02 0.12
5.4: 0.41 0.07 0.00 0.02 0.12
5.6: 0.41 0.07 0.00 0.02 0.13
5.8: 0.44 0.08 0.00 0.01 0.14
6.0: 0.45 0.08 0.00 0.02 0.15
6.2: 0.46 0.08 0.00 0.02 0.15
6.4: 0.47 0.09 0.00 0.02 0.15
6.6: 0.46 0.09 0.00 0.02 0.15
6.8: 0.46 0.09 0.00 0.02 0.15
7.0: 0.42 0.08 0.00 0.02 0.14
7.2: 0.40 0.08 0.00 0.02 0.13
7.4: 0.41 0.09 0.00 0.02 0.13
7.6: 0.38 0.08 0.00 0.02 0.12
7.8: 0.35 0.07 0.00 0.02 0.11
8.0: 0.32 0.07 0.00 0.02 0.10
8.2: 0.30 0.07 0.00 0.02 0.09

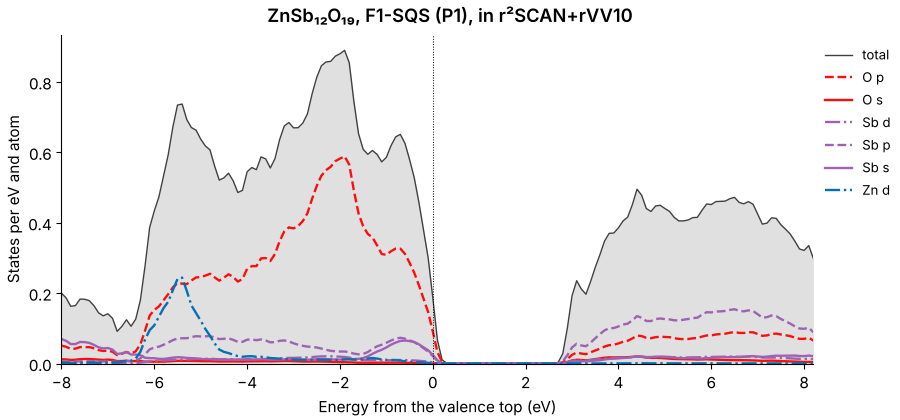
Density of states of F1-SQS, smeared by 0.1 eV. The gap on the k-mesh is 2.93 eV. The valence top has most weight on O p, and the conduction bottom on Sb p. No bands along a path were calculated for this cell of 64 atoms.

F3-1, one ordering of polymorph F3, has 64 atoms in the cell that was calculated.
Its relaxation, from the learned potential's structure, with the volume in Å³/atom, the pressure in GPa, the largest force in eV/Å and the energy in meV/atom above the last step's:
16.260 +2.07 0.588 +2.23
16.588 +1.56 0.598 +2.47
16.392 -0.04 0.064 +0.17
16.333 -0.17 0.121 +0.45
16.358 +0.07 0.026 0.00
Relaxed:
P1; a 9.626, b 9.880, c 12.298, α 67.7, β 75.3, γ 83.6
Zn 0.180 0.798 0.212
Zn 0.305 0.506 0.285
Sb 0.992 0.980 0.467
Sb 0.605 0.916 0.111
Sb 0.094 0.600 0.508
Sb 0.920 0.348 0.433
Sb 0.379 0.088 0.902
Sb 0.164 0.160 0.686
Sb 0.821 0.778 0.323
Sb 0.800 0.181 0.732
Sb 0.564 0.370 0.473
Sb 0.452 0.747 0.458
Sb 0.678 0.594 0.668
Sb 0.986 0.956 0.985
Sb 0.625 0.961 0.627
Sb 0.077 0.565 0.062
Sb 0.932 0.350 0.916
Sb 0.364 0.142 0.377
Sb 0.172 0.160 0.166
Sb 0.838 0.705 0.844
Sb 0.803 0.174 0.222
Sb 0.203 0.793 0.710
Sb 0.532 0.311 0.037
Sb 0.408 0.679 0.979
Sb 0.669 0.568 0.175
Sb 0.345 0.427 0.773
O 0.735 0.308 0.566
O 0.981 0.250 0.601
O 0.240 0.023 0.842
O 0.209 0.008 0.615
O 0.772 0.993 0.479
O 0.758 0.987 0.219
O 0.993 0.790 0.449
O 0.985 0.784 0.195
O 0.536 0.762 0.585
O 0.691 0.740 0.225
O 0.743 0.463 0.352
O 0.972 0.539 0.422
O 0.244 0.661 0.358
O 0.255 0.752 0.555
O 0.451 0.257 0.739
O 0.236 0.311 0.366
O 0.985 0.059 0.801
O 0.486 0.531 0.534
O 0.501 0.490 0.303
O 0.741 0.285 0.039
O 0.981 0.233 0.085
O 0.235 0.037 0.334
O 0.236 0.997 0.109
O 0.779 0.942 0.985
O 0.761 0.006 0.710
O 0.044 0.770 0.956
O 0.004 0.768 0.704
O 0.541 0.743 0.085
O 0.696 0.760 0.719
O 0.806 0.520 0.816
O 0.985 0.527 0.937
O 0.268 0.545 0.963
O 0.256 0.649 0.131
O 0.495 0.214 0.213
O 0.271 0.262 0.930
O 0.986 0.066 0.289
O 0.524 0.504 0.050
O 0.516 0.496 0.801
Zn has 4 O at 1.91–2.05 Å; Sb has 3 or 4 O at 1.92–2.33 Å.
By those neighbours, the Zn polyhedra share edges with one another and form isolated groups; the Sb polyhedra share corners and edges with one another and form a three-dimensional network. All the bonds between cations and anions together form a three-dimensional network.

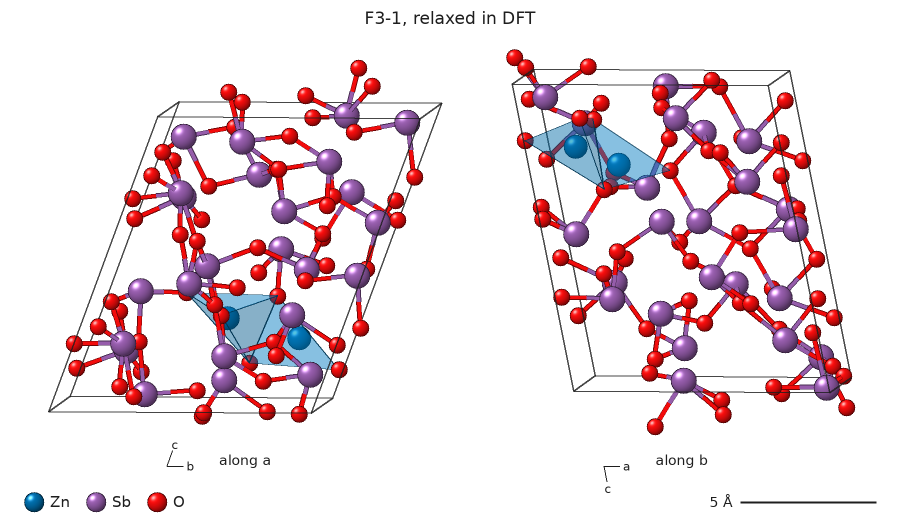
F3-1, relaxed in DFT, seen along a (left) and along b (right), with its conventional cell outlined. Polyhedra are drawn round Zn.

Volume 16.36 Å³/atom. Energy +1.2 meV/atom above DFT's lowest, where the learned potential had +1.9 above its own lowest of these.
On the final k-mesh, 3×3×2, the largest force is 0.032 eV/Å.
The gap is 2.89 eV, and the smallest direct one 2.92 eV.
The valence top lies at k = (-0.333, 0.333, 0.500) in the calculated cell's axes, and is 62% O p, 17% Sb s and 16% Sb p. Its inverse masses along x, y and z are 0.17, 0.09 and 0.36 per electron mass.
The conduction bottom lies at k = (0.000, 0.333, 0.000) in the calculated cell's axes, and is 50% Sb p, 23% O p, 10% O s, 9% Sb d and 5% Sb s. Its inverse masses along x, y and z are 0.86, 0.18 and 0.61 per electron mass.
The relaxation and the bands in r²SCAN+rVV10 took 15278 s on 16 CPU cores (AMD EPYC).
In our DFT code, on that code's own k-mesh, r²SCAN without rVV10 gives a gap of 2.90 eV and the hybrid with 21.1% exact exchange 4.24 eV. That share is 1/ε∞, with ε∞ = 4.74 from r²SCAN's linear response for S1, since this one's own ε∞ wasn't calculated. Adding the shift gives 4.23 eV.
The density of states per eV and atom, smeared by 0.1 eV, against the energy in eV from the valence top. An orbital's share counts only what lies in the atoms' spheres. Energies with no states are left out. Columns: total, O p, Zn d, Sb s, Sb p.
-8.0: 0.18 0.05 0.00 0.06 0.01
-7.8: 0.17 0.04 0.00 0.06 0.01
-7.6: 0.18 0.05 0.00 0.06 0.01
-7.4: 0.21 0.06 0.00 0.07 0.01
-7.2: 0.16 0.04 0.00 0.05 0.01
-7.0: 0.13 0.04 0.00 0.04 0.01
-6.8: 0.14 0.04 0.00 0.04 0.01
-6.6: 0.11 0.03 0.00 0.03 0.01
-6.4: 0.13 0.04 0.01 0.03 0.01
-6.2: 0.19 0.08 0.01 0.01 0.03
-6.0: 0.33 0.14 0.03 0.01 0.05
-5.8: 0.43 0.18 0.07 0.01 0.06
-5.6: 0.65 0.24 0.15 0.01 0.07
-5.4: 0.69 0.24 0.18 0.01 0.07
-5.2: 0.65 0.23 0.16 0.01 0.07
-5.0: 0.65 0.23 0.16 0.01 0.07
-4.8: 0.67 0.25 0.15 0.01 0.08
-4.6: 0.64 0.25 0.13 0.01 0.07
-4.4: 0.56 0.25 0.07 0.01 0.07
-4.2: 0.58 0.27 0.04 0.01 0.07
-4.0: 0.61 0.29 0.04 0.01 0.07
-3.8: 0.60 0.30 0.03 0.01 0.07
-3.6: 0.58 0.30 0.03 0.01 0.06
-3.4: 0.62 0.33 0.03 0.01 0.06
-3.2: 0.66 0.36 0.02 0.01 0.06
-3.0: 0.65 0.37 0.02 0.01 0.06
-2.8: 0.67 0.40 0.01 0.01 0.05
-2.6: 0.72 0.44 0.01 0.01 0.04
-2.4: 0.79 0.50 0.01 0.01 0.04
-2.2: 0.90 0.58 0.02 0.01 0.04
-2.0: 0.87 0.57 0.02 0.01 0.03
-1.8: 0.89 0.59 0.02 0.01 0.03
-1.6: 0.74 0.48 0.02 0.02 0.03
-1.4: 0.63 0.38 0.02 0.03 0.04
-1.2: 0.61 0.34 0.02 0.04 0.05
-1.0: 0.57 0.30 0.02 0.04 0.05
-0.8: 0.58 0.29 0.01 0.06 0.06
-0.6: 0.61 0.30 0.00 0.07 0.07
-0.4: 0.48 0.23 0.00 0.06 0.06
-0.2: 0.33 0.16 0.00 0.04 0.04
0.0: 0.20 0.09 0.00 0.03 0.02
0.2: 0.01 0.01 0.00 0.00 0.00
2.8: 0.03 0.00 0.00 0.00 0.01
3.0: 0.16 0.02 0.00 0.00 0.04
3.2: 0.23 0.03 0.00 0.01 0.06
3.4: 0.25 0.03 0.00 0.01 0.07
3.6: 0.34 0.05 0.00 0.01 0.10
3.8: 0.37 0.05 0.00 0.01 0.11
4.0: 0.41 0.06 0.00 0.02 0.11
4.2: 0.45 0.07 0.00 0.02 0.12
4.4: 0.42 0.07 0.00 0.02 0.12
4.6: 0.38 0.06 0.00 0.02 0.11
4.8: 0.41 0.07 0.00 0.02 0.12
5.0: 0.38 0.06 0.00 0.02 0.11
5.2: 0.42 0.07 0.00 0.02 0.13
5.4: 0.43 0.07 0.00 0.02 0.13
5.6: 0.39 0.07 0.00 0.01 0.12
5.8: 0.39 0.07 0.00 0.01 0.13
6.0: 0.40 0.07 0.00 0.02 0.13
6.2: 0.41 0.07 0.00 0.02 0.14
6.4: 0.41 0.08 0.00 0.02 0.14
6.6: 0.39 0.07 0.00 0.02 0.13
6.8: 0.42 0.08 0.00 0.02 0.14
7.0: 0.46 0.09 0.00 0.02 0.15
7.2: 0.45 0.09 0.00 0.02 0.15
7.4: 0.41 0.08 0.00 0.02 0.13
7.6: 0.37 0.08 0.00 0.02 0.12
7.8: 0.41 0.09 0.00 0.02 0.13
8.0: 0.38 0.08 0.00 0.02 0.12
8.2: 0.34 0.07 0.00 0.02 0.10

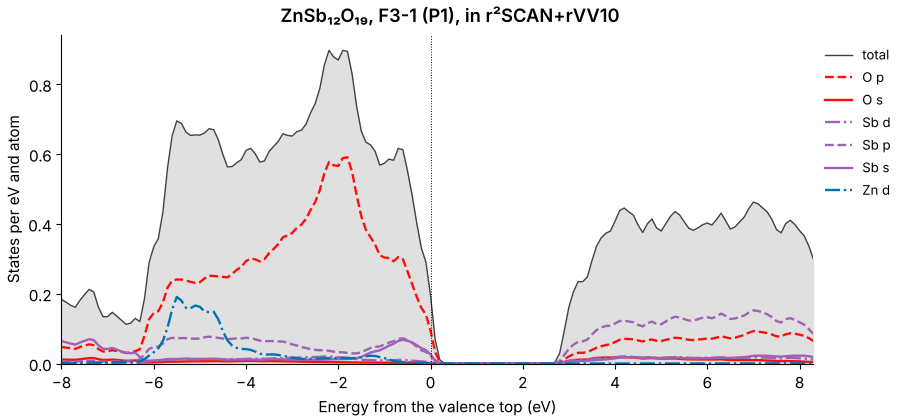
Density of states of F3-1, smeared by 0.1 eV. The gap on the k-mesh is 2.89 eV. The valence top has most weight on O p, and the conduction bottom on Sb p. No bands along a path were calculated for this cell of 64 atoms.

S1, an ordered state, has 64 atoms in the cell that was calculated.
Its relaxation, from the learned potential's structure, with the volume in Å³/atom, the pressure in GPa, the largest force in eV/Å and the energy in meV/atom above the last step's:
16.699 +2.02 0.571 +2.18
17.019 +1.51 0.564 +2.39
16.861 -0.07 0.082 +0.21
16.835 -0.36 0.138 +0.46
16.829 +0.02 0.039 0.00
Relaxed:
P1; a 9.617, b 9.903, c 12.556, α 68.5, β 75.4, γ 84.9
Zn 0.182 0.169 0.586
Zn 0.303 0.489 0.817
Sb 0.992 0.968 0.463
Sb 0.610 0.940 0.137
Sb 0.047 0.565 0.562
Sb 0.914 0.349 0.424
Sb 0.326 0.137 0.831
Sb 0.818 0.699 0.343
Sb 0.820 0.179 0.719
Sb 0.188 0.778 0.219
Sb 0.516 0.295 0.570
Sb 0.396 0.667 0.511
Sb 0.672 0.570 0.683
Sb 0.349 0.396 0.258
Sb 0.975 0.959 0.970
Sb 0.618 0.919 0.610
Sb 0.069 0.566 0.049
Sb 0.928 0.340 0.927
Sb 0.391 0.062 0.386
Sb 0.167 0.147 0.170
Sb 0.831 0.811 0.815
Sb 0.800 0.174 0.222
Sb 0.194 0.820 0.723
Sb 0.572 0.358 0.968
Sb 0.422 0.704 0.966
Sb 0.658 0.589 0.157
O 0.744 0.297 0.562
O 0.994 0.246 0.587
O 0.291 0.226 0.671
O 0.246 0.976 0.569
O 0.776 0.962 0.473
O 0.746 0.993 0.214
O 0.028 0.770 0.458
O 0.986 0.766 0.208
O 0.551 0.740 0.593
O 0.673 0.742 0.229
O 0.794 0.507 0.329
O 0.985 0.528 0.433
O 0.249 0.546 0.494
O 0.264 0.648 0.671
O 0.524 0.212 0.741
O 0.299 0.239 0.420
O 0.970 0.006 0.801
O 0.501 0.491 0.581
O 0.506 0.478 0.290
O 0.984 0.222 0.092
O 0.993 0.518 0.930
O 0.233 0.015 0.332
O 0.212 0.984 0.114
O 0.762 0.962 0.996
O 0.767 0.999 0.700
O 0.996 0.760 0.969
O 0.006 0.786 0.702
O 0.524 0.746 0.084
O 0.719 0.750 0.712
O 0.752 0.459 0.853
O 0.742 0.293 0.058
O 0.260 0.581 0.940
O 0.239 0.716 0.079
O 0.456 0.231 0.225
O 0.247 0.292 0.886
O 0.986 0.054 0.290
O 0.502 0.506 0.047
O 0.504 0.511 0.816
Zn has 4 O at 1.89–2.04 Å; Sb has 3 or 4 O at 1.92–2.31 Å (uncounted ones from 2.36).
By those neighbours, no two Zn share an anion; the Sb polyhedra share corners and edges with one another and form a three-dimensional network. All the bonds between cations and anions together form a three-dimensional network.

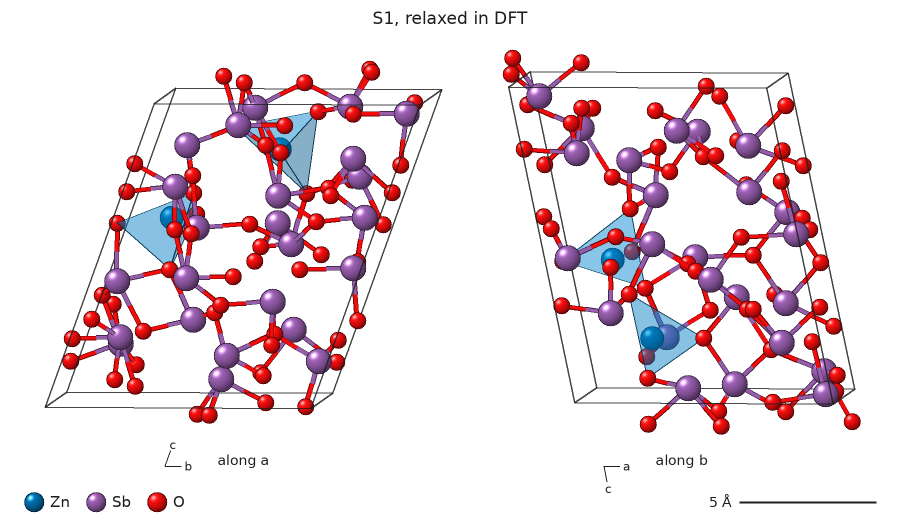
S1, relaxed in DFT, seen along a (left) and along b (right), with its conventional cell outlined. Polyhedra are drawn round Zn.

Volume 16.83 Å³/atom. Energy 0.0 meV/atom above DFT's lowest, where the learned potential had 0.0 above its own lowest of these.
On the final k-mesh, 3×3×2, the largest force is 0.043 eV/Å.
The gap is 2.92 eV, and the smallest direct one 2.93 eV.
The valence top lies at k = (0.000, 0.000, 0.000) in the calculated cell's axes, and is 59% O p, 19% Sb s and 17% Sb p. Its inverse masses along x, y and z are 0.09, 0.23 and 0.23 per electron mass.
The conduction bottom lies at k = (0.000, 0.333, 0.000) in the calculated cell's axes, and is 50% Sb p, 24% O p, 9% Sb d, 8% O s and 6% Sb s. Its inverse masses along x, y and z are 0.60, 0.29 and 0.44 per electron mass.
The relaxation and the bands in r²SCAN+rVV10 took 10946 s on 16 CPU cores (AMD EPYC).
In our DFT code, on that code's own k-mesh, r²SCAN without rVV10 gives a gap of 2.94 eV and the hybrid with 21.1% exact exchange 4.27 eV. That share is 1/ε∞, with ε∞ = 4.74 from r²SCAN's linear response for this state. Adding the shift gives 4.25 eV.
The bands nearest the valence top, in eV from it:
Γ: -0.41 -0.38 -0.35 -0.30 -0.27 -0.21 -0.12 0.00 3.00 3.21 3.38 3.49 3.56 3.64 3.75 3.82
X: -0.48 -0.41 -0.41 -0.31 -0.25 -0.20 -0.11 -0.01 3.16 3.22 3.37 3.44 3.58 3.68 3.78 3.88
Y: -0.54 -0.47 -0.41 -0.35 -0.28 -0.23 -0.14 -0.01 2.90 3.12 3.33 3.59 3.67 3.71 3.86 3.92
Z: -0.45 -0.37 -0.34 -0.31 -0.28 -0.13 -0.10 -0.04 2.95 3.24 3.39 3.44 3.64 3.74 3.79 3.83
R_2: -0.55 -0.46 -0.41 -0.37 -0.28 -0.19 -0.18 -0.07 3.07 3.24 3.34 3.52 3.62 3.75 3.85 3.96
T_2: -0.51 -0.46 -0.40 -0.35 -0.27 -0.23 -0.14 -0.05 3.00 3.08 3.36 3.43 3.68 3.76 3.79 3.86
U_2: -0.42 -0.40 -0.34 -0.34 -0.25 -0.17 -0.12 -0.06 3.10 3.12 3.42 3.52 3.56 3.70 3.79 3.88
V_2: -0.50 -0.49 -0.41 -0.34 -0.34 -0.25 -0.09 -0.06 3.00 3.27 3.39 3.43 3.66 3.73 3.87 3.97
0.2 of the way from Γ to X: -0.42 -0.38 -0.37 -0.29 -0.27 -0.22 -0.12 0.00 3.02 3.20 3.37 3.49 3.56 3.66 3.76 3.82
0.4 of the way from Γ to X: -0.43 -0.40 -0.38 -0.28 -0.27 -0.21 -0.12 0.00 3.06 3.19 3.38 3.48 3.58 3.67 3.79 3.82
0.6 of the way from Γ to X: -0.46 -0.41 -0.38 -0.29 -0.26 -0.21 -0.12 -0.01 3.11 3.19 3.39 3.45 3.60 3.66 3.79 3.85
0.8 of the way from Γ to X: -0.48 -0.42 -0.40 -0.30 -0.26 -0.20 -0.11 -0.01 3.15 3.20 3.39 3.43 3.59 3.67 3.78 3.88
0.2 of the way from Y to Γ: -0.55 -0.45 -0.40 -0.36 -0.28 -0.22 -0.14 -0.01 2.90 3.12 3.33 3.56 3.67 3.71 3.88 3.89
0.4 of the way from Y to Γ: -0.49 -0.41 -0.40 -0.35 -0.28 -0.21 -0.13 -0.01 2.93 3.14 3.37 3.50 3.64 3.72 3.82 3.92
0.6 of the way from Y to Γ: -0.45 -0.41 -0.37 -0.34 -0.27 -0.22 -0.12 -0.01 2.96 3.17 3.41 3.44 3.61 3.72 3.75 3.92
0.8 of the way from Y to Γ: -0.42 -0.40 -0.34 -0.32 -0.27 -0.22 -0.12 0.00 2.99 3.19 3.38 3.48 3.57 3.67 3.74 3.87
0.2 of the way from Γ to Z: -0.41 -0.39 -0.34 -0.31 -0.27 -0.20 -0.12 0.00 3.00 3.19 3.40 3.49 3.56 3.66 3.76 3.82
0.4 of the way from Γ to Z: -0.42 -0.40 -0.34 -0.31 -0.27 -0.18 -0.12 -0.01 2.99 3.17 3.43 3.47 3.57 3.69 3.78 3.82
0.6 of the way from Γ to Z: -0.44 -0.39 -0.33 -0.31 -0.27 -0.15 -0.12 -0.02 2.97 3.19 3.44 3.45 3.60 3.73 3.79 3.82
0.8 of the way from Γ to Z: -0.45 -0.38 -0.33 -0.31 -0.28 -0.13 -0.11 -0.03 2.95 3.22 3.41 3.45 3.63 3.74 3.79 3.82
0.2 of the way from R_2 to Γ: -0.53 -0.46 -0.41 -0.38 -0.29 -0.20 -0.14 -0.06 3.09 3.22 3.31 3.51 3.62 3.75 3.86 3.93
0.4 of the way from R_2 to Γ: -0.51 -0.44 -0.41 -0.38 -0.30 -0.21 -0.11 -0.05 3.12 3.19 3.29 3.48 3.61 3.74 3.85 3.93
0.6 of the way from R_2 to Γ: -0.46 -0.41 -0.41 -0.36 -0.28 -0.22 -0.10 -0.02 3.07 3.22 3.29 3.46 3.59 3.71 3.81 3.92
0.8 of the way from R_2 to Γ: -0.42 -0.40 -0.37 -0.33 -0.26 -0.22 -0.12 -0.01 3.02 3.21 3.35 3.47 3.57 3.67 3.76 3.86
0.2 of the way from Γ to T_2: -0.42 -0.39 -0.36 -0.33 -0.26 -0.21 -0.12 -0.01 3.00 3.23 3.35 3.47 3.56 3.66 3.74 3.87
0.4 of the way from Γ to T_2: -0.45 -0.41 -0.36 -0.35 -0.25 -0.20 -0.13 -0.02 3.00 3.25 3.31 3.42 3.57 3.71 3.75 3.91
0.6 of the way from Γ to T_2: -0.47 -0.44 -0.37 -0.35 -0.26 -0.21 -0.13 -0.04 3.00 3.17 3.35 3.39 3.61 3.73 3.79 3.90
0.8 of the way from Γ to T_2: -0.49 -0.46 -0.39 -0.34 -0.27 -0.22 -0.14 -0.05 3.00 3.10 3.36 3.41 3.66 3.75 3.81 3.85
0.2 of the way from U_2 to Γ: -0.43 -0.40 -0.36 -0.32 -0.26 -0.17 -0.11 -0.06 3.09 3.14 3.38 3.51 3.56 3.71 3.79 3.85
0.4 of the way from U_2 to Γ: -0.45 -0.41 -0.37 -0.30 -0.27 -0.17 -0.11 -0.05 3.08 3.17 3.34 3.48 3.55 3.73 3.80 3.83
0.6 of the way from U_2 to Γ: -0.44 -0.41 -0.37 -0.29 -0.28 -0.18 -0.11 -0.03 3.05 3.19 3.34 3.48 3.54 3.72 3.79 3.83
0.8 of the way from U_2 to Γ: -0.42 -0.39 -0.36 -0.30 -0.27 -0.20 -0.12 -0.01 3.02 3.20 3.36 3.48 3.55 3.68 3.77 3.82
0.2 of the way from Γ to V_2: -0.43 -0.40 -0.35 -0.31 -0.26 -0.20 -0.12 -0.01 3.00 3.23 3.34 3.46 3.57 3.68 3.74 3.87
0.4 of the way from Γ to V_2: -0.48 -0.41 -0.37 -0.33 -0.27 -0.19 -0.13 -0.03 3.00 3.24 3.34 3.38 3.60 3.72 3.81 3.89
0.6 of the way from Γ to V_2: -0.53 -0.45 -0.38 -0.34 -0.30 -0.21 -0.11 -0.05 3.01 3.24 3.32 3.43 3.61 3.71 3.87 3.95
0.8 of the way from Γ to V_2: -0.51 -0.48 -0.40 -0.34 -0.32 -0.24 -0.09 -0.06 3.00 3.26 3.35 3.47 3.62 3.73 3.88 3.99
The density of states per eV and atom, smeared by 0.1 eV, against the energy in eV from the valence top. An orbital's share counts only what lies in the atoms' spheres. Energies with no states are left out. Columns: total, O p, Zn d, Sb s, Sb p, Sb d.
-8.0: 0.22 0.06 0.00 0.08 0.01 0.00
-7.8: 0.20 0.05 0.00 0.07 0.01 0.00
-7.6: 0.17 0.05 0.00 0.06 0.01 0.00
-7.4: 0.21 0.06 0.00 0.07 0.01 0.00
-7.2: 0.18 0.05 0.00 0.06 0.01 0.00
-7.0: 0.18 0.05 0.01 0.06 0.01 0.00
-6.8: 0.11 0.03 0.00 0.03 0.00 0.00
-6.6: 0.09 0.02 0.00 0.02 0.00 0.00
-6.4: 0.10 0.03 0.00 0.02 0.01 0.00
-6.2: 0.13 0.05 0.01 0.02 0.01 0.00
-6.0: 0.34 0.14 0.05 0.01 0.04 0.01
-5.8: 0.45 0.17 0.09 0.01 0.05 0.01
-5.6: 0.52 0.20 0.11 0.01 0.06 0.01
-5.4: 0.68 0.25 0.15 0.02 0.08 0.01
-5.2: 0.67 0.24 0.16 0.01 0.08 0.01
-5.0: 0.63 0.23 0.14 0.01 0.07 0.01
-4.8: 0.61 0.23 0.13 0.01 0.07 0.01
-4.6: 0.66 0.25 0.14 0.02 0.08 0.01
-4.4: 0.65 0.27 0.10 0.01 0.08 0.01
-4.2: 0.60 0.27 0.07 0.01 0.07 0.01
-4.0: 0.55 0.26 0.04 0.01 0.07 0.01
-3.8: 0.56 0.27 0.03 0.01 0.07 0.01
-3.6: 0.53 0.27 0.03 0.01 0.06 0.01
-3.4: 0.59 0.31 0.02 0.01 0.07 0.01
-3.2: 0.64 0.35 0.02 0.01 0.06 0.02
-3.0: 0.63 0.35 0.02 0.01 0.06 0.02
-2.8: 0.70 0.41 0.02 0.01 0.06 0.02
-2.6: 0.74 0.45 0.01 0.01 0.05 0.02
-2.4: 0.81 0.50 0.01 0.01 0.04 0.02
-2.2: 0.86 0.55 0.01 0.01 0.04 0.02
-2.0: 0.89 0.58 0.02 0.01 0.04 0.02
-1.8: 0.88 0.57 0.02 0.01 0.03 0.02
-1.6: 0.90 0.59 0.02 0.02 0.03 0.02
-1.4: 0.70 0.44 0.02 0.02 0.04 0.01
-1.2: 0.60 0.35 0.02 0.03 0.04 0.01
-1.0: 0.51 0.27 0.01 0.04 0.05 0.01
-0.8: 0.58 0.29 0.01 0.05 0.06 0.01
-0.6: 0.60 0.30 0.01 0.06 0.07 0.01
-0.4: 0.59 0.28 0.00 0.07 0.07 0.01
-0.2: 0.42 0.20 0.00 0.05 0.05 0.01
0.0: 0.19 0.09 0.00 0.03 0.02 0.00
0.2: 0.01 0.00 0.00 0.00 0.00 0.00
2.8: 0.02 0.00 0.00 0.00 0.01 0.00
3.0: 0.13 0.02 0.00 0.00 0.03 0.01
3.2: 0.18 0.02 0.00 0.01 0.05 0.01
3.4: 0.24 0.03 0.00 0.01 0.06 0.01
3.6: 0.27 0.04 0.00 0.01 0.07 0.01
3.8: 0.36 0.05 0.00 0.01 0.10 0.02
4.0: 0.40 0.06 0.00 0.01 0.11 0.02
4.2: 0.43 0.06 0.00 0.02 0.12 0.02
4.4: 0.49 0.08 0.00 0.02 0.13 0.02
4.6: 0.46 0.08 0.00 0.02 0.13 0.02
4.8: 0.40 0.07 0.00 0.02 0.11 0.02
5.0: 0.43 0.07 0.00 0.02 0.13 0.02
5.2: 0.39 0.06 0.00 0.02 0.12 0.02
5.4: 0.39 0.07 0.00 0.01 0.12 0.02
5.6: 0.44 0.07 0.00 0.02 0.14 0.02
5.8: 0.36 0.06 0.00 0.01 0.12 0.02
6.0: 0.41 0.07 0.00 0.02 0.13 0.02
6.2: 0.42 0.07 0.00 0.02 0.14 0.02
6.4: 0.40 0.07 0.00 0.02 0.13 0.02
6.6: 0.41 0.08 0.00 0.02 0.14 0.02
6.8: 0.42 0.08 0.00 0.02 0.14 0.02
7.0: 0.48 0.09 0.00 0.02 0.15 0.02
7.2: 0.44 0.09 0.00 0.02 0.14 0.02
7.4: 0.42 0.09 0.00 0.02 0.13 0.02
7.6: 0.41 0.09 0.00 0.02 0.13 0.02
7.8: 0.44 0.09 0.00 0.03 0.13 0.02
8.0: 0.45 0.10 0.00 0.03 0.14 0.02
8.2: 0.39 0.09 0.00 0.03 0.12 0.01
8.4: 0.34 0.08 0.00 0.02 0.10 0.01
8.6: 0.31 0.07 0.00 0.02 0.09 0.01
8.8: 0.22 0.05 0.00 0.02 0.06 0.01
9.0: 0.20 0.04 0.00 0.01 0.05 0.01
9.2: 0.18 0.03 0.00 0.01 0.03 0.01
9.4: 0.18 0.02 0.00 0.00 0.02 0.01
9.6: 0.23 0.03 0.00 0.00 0.03 0.01
9.8: 0.33 0.04 0.00 0.01 0.04 0.02
10.0: 0.32 0.04 0.00 0.00 0.04 0.02
10.2: 0.36 0.04 0.00 0.01 0.04 0.03
10.4: 0.39 0.04 0.00 0.01 0.04 0.03
10.6: 0.45 0.05 0.00 0.01 0.05 0.03
10.8: 0.37 0.04 0.00 0.01 0.04 0.03
11.0: 0.35 0.03 0.00 0.01 0.04 0.03
11.2: 0.41 0.04 0.00 0.01 0.05 0.04
11.4: 0.45 0.04 0.00 0.01 0.05 0.04
11.6: 0.45 0.04 0.00 0.01 0.05 0.04
11.8: 0.49 0.04 0.00 0.01 0.06 0.05
12.0: 0.46 0.04 0.00 0.01 0.05 0.04
12.2: 0.52 0.05 0.00 0.01 0.06 0.05
12.4: 0.50 0.04 0.00 0.01 0.06 0.05
12.6: 0.47 0.04 0.00 0.00 0.05 0.05
12.8: 0.47 0.04 0.00 0.00 0.05 0.05
13.0: 0.50 0.04 0.00 0.01 0.06 0.05
13.2: 0.45 0.04 0.00 0.00 0.05 0.05
13.4: 0.37 0.03 0.00 0.00 0.04 0.04

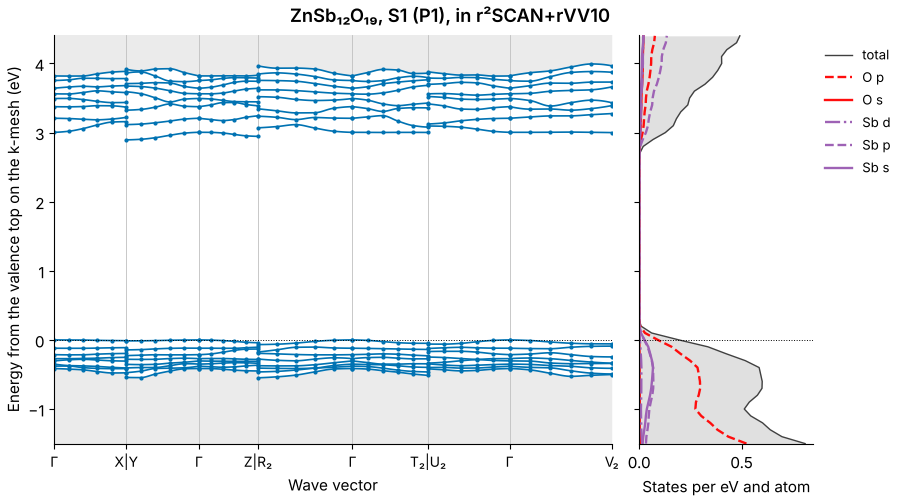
Bands and density of states of S1, in its cell of 64 atoms. The gap is 2.92 eV on the k-mesh, which misses an edge, and 2.90 eV along this path. On the mesh the valence top has most weight on O p, and the conduction bottom on Sb p. Dots are calculated levels and lines join them in order of energy; only 16 bands round the valence top were kept, and any others lie in the grey areas.

S144, an ordered state, has 64 atoms in the cell that was calculated.
Its relaxation, from the learned potential's structure, with the volume in Å³/atom, the pressure in GPa, the largest force in eV/Å and the energy in meV/atom above the last step's:
17.411 +1.92 0.573 +2.17
17.761 +1.46 0.571 +2.50
17.448 +0.08 0.046 -0.01
17.493 -0.06 0.039 0.00
Relaxed:
P1; a 7.052, b 10.725, c 15.502, α 107.0, β 91.9, γ 91.8
Zn 0.106 0.475 0.743
Zn 0.077 0.532 0.263
Sb 0.657 0.073 0.892
Sb 0.606 0.408 0.826
Sb 0.028 0.727 0.688
Sb 0.145 0.292 0.861
Sb 0.282 0.266 0.565
Sb 0.328 0.974 0.634
Sb 0.162 0.633 0.954
Sb 0.760 0.409 0.605
Sb 0.824 0.079 0.647
Sb 0.742 0.789 0.965
Sb 0.515 0.666 0.725
Sb 0.163 0.995 0.923
Sb 0.736 0.080 0.414
Sb 0.613 0.420 0.323
Sb 0.032 0.761 0.179
Sb 0.153 0.288 0.348
Sb 0.289 0.314 0.081
Sb 0.342 0.995 0.133
Sb 0.210 0.620 0.476
Sb 0.775 0.445 0.106
Sb 0.825 0.101 0.118
Sb 0.795 0.778 0.470
Sb 0.508 0.687 0.227
Sb 0.249 0.959 0.407
O 0.665 0.885 0.879
O 0.924 0.912 0.572
O 0.385 0.911 0.505
O 0.381 0.088 0.878
O 0.701 0.123 0.545
O 0.102 0.163 0.011
O 0.062 0.338 0.631
O 0.285 0.794 0.638
O 0.337 0.345 0.785
O 0.596 0.991 0.678
O 0.007 0.613 0.559
O 0.271 0.386 0.976
O 0.031 0.465 0.864
O 0.501 0.498 0.629
O 0.871 0.563 0.701
O 0.705 0.330 0.706
O 0.233 0.641 0.743
O 0.974 0.725 0.900
O 0.561 0.588 0.828
O 0.769 0.893 0.391
O 0.922 0.939 0.034
O 0.340 0.933 0.999
O 0.459 0.075 0.388
O 0.664 0.143 0.025
O 0.120 0.111 0.484
O 0.073 0.396 0.146
O 0.293 0.815 0.135
O 0.373 0.316 0.281
O 0.617 0.992 0.149
O 0.994 0.636 0.054
O 0.264 0.358 0.470
O 0.072 0.471 0.367
O 0.507 0.529 0.124
O 0.856 0.606 0.207
O 0.714 0.358 0.202
O 0.221 0.671 0.236
O 0.049 0.729 0.421
O 0.512 0.587 0.319
Zn has 4 O at 1.91–2.11 Å; Sb has 3 or 4 O at 1.94–2.34 Å.
By those neighbours, no two Zn share an anion; the Sb polyhedra share corners with one another and form a three-dimensional network. All the bonds between cations and anions together form a three-dimensional network.

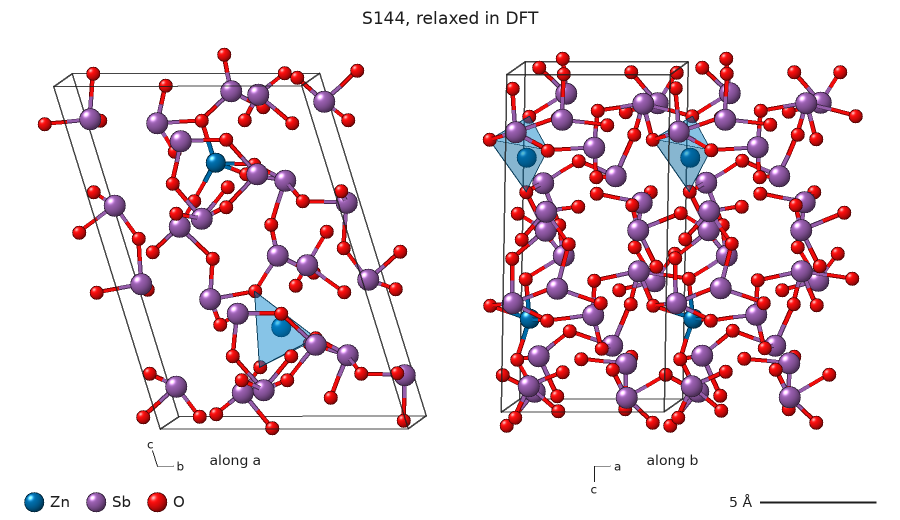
S144, relaxed in DFT, seen along a (left) and along b (right), with its conventional cell outlined. Polyhedra are drawn round Zn where four to nine neighbours enclose it.

Volume 17.49 Å³/atom. Energy +14.2 meV/atom above DFT's lowest, where the learned potential had +11.1 above its own lowest of these.
On the final k-mesh, 4×3×2, the largest force is 0.042 eV/Å.
The gap is 2.91 eV, and the smallest direct one 3.06 eV.
The valence top lies at k = (0.000, 0.333, 0.000) in the calculated cell's axes, and is 59% O p, 18% Sb s and 18% Sb p. Its inverse masses along x, y and z are 0.62, 0.31 and 0.33 per electron mass.
The conduction bottom lies at k = (0.500, 0.000, 0.000) in the calculated cell's axes, and is 48% Sb p, 23% O p, 9% Sb s, 9% Sb d and 9% O s. Its inverse masses along x, y and z are 0.60, 0.71 and 0.62 per electron mass.
The relaxation and the bands in r²SCAN+rVV10 took 10377 s on 16 CPU cores (AMD EPYC).
In our DFT code, on that code's own k-mesh, r²SCAN without rVV10 gives a gap of 2.99 eV and the hybrid with 21.1% exact exchange 4.31 eV. That share is 1/ε∞, with ε∞ = 4.74 from r²SCAN's linear response for S1, since this one's own ε∞ wasn't calculated. Adding the shift gives 4.23 eV.
The density of states per eV and atom, smeared by 0.1 eV, against the energy in eV from the valence top. An orbital's share counts only what lies in the atoms' spheres. Energies with no states are left out. Columns: total, O p, Zn d, Sb s, Sb p.
-8.0: 0.19 0.05 0.00 0.07 0.01
-7.8: 0.18 0.05 0.00 0.06 0.01
-7.6: 0.16 0.04 0.00 0.05 0.01
-7.4: 0.12 0.03 0.00 0.04 0.00
-7.2: 0.10 0.03 0.00 0.03 0.00
-7.0: 0.15 0.04 0.01 0.04 0.01
-6.8: 0.16 0.04 0.01 0.05 0.01
-6.6: 0.07 0.02 0.00 0.02 0.00
-6.4: 0.14 0.03 0.00 0.04 0.01
-6.2: 0.15 0.04 0.02 0.03 0.01
-6.0: 0.28 0.08 0.10 0.01 0.02
-5.8: 0.49 0.14 0.20 0.01 0.03
-5.6: 0.50 0.16 0.17 0.01 0.05
-5.4: 0.72 0.25 0.19 0.01 0.09
-5.2: 0.71 0.28 0.12 0.01 0.10
-5.0: 0.72 0.30 0.10 0.01 0.10
-4.8: 0.70 0.29 0.10 0.01 0.09
-4.6: 0.64 0.27 0.08 0.01 0.08
-4.4: 0.55 0.24 0.06 0.01 0.07
-4.2: 0.53 0.24 0.05 0.01 0.07
-4.0: 0.53 0.24 0.04 0.01 0.06
-3.8: 0.56 0.27 0.03 0.01 0.06
-3.6: 0.60 0.30 0.03 0.01 0.06
-3.4: 0.58 0.30 0.02 0.01 0.06
-3.2: 0.53 0.28 0.02 0.01 0.05
-3.0: 0.60 0.33 0.01 0.01 0.05
-2.8: 0.73 0.42 0.01 0.01 0.06
-2.6: 0.77 0.45 0.01 0.01 0.05
-2.4: 0.83 0.51 0.02 0.01 0.05
-2.2: 1.00 0.64 0.02 0.01 0.05
-2.0: 1.14 0.75 0.02 0.01 0.04
-1.8: 0.92 0.61 0.02 0.01 0.03
-1.6: 0.81 0.52 0.02 0.02 0.04
-1.4: 0.73 0.46 0.02 0.02 0.04
-1.2: 0.62 0.36 0.01 0.03 0.05
-1.0: 0.53 0.27 0.01 0.04 0.06
-0.8: 0.52 0.26 0.00 0.05 0.06
-0.6: 0.52 0.25 0.00 0.06 0.07
-0.4: 0.54 0.26 0.01 0.06 0.07
-0.2: 0.37 0.18 0.00 0.05 0.05
0.0: 0.11 0.05 0.00 0.01 0.01
2.8: 0.01 0.00 0.00 0.00 0.00
3.0: 0.13 0.01 0.00 0.01 0.03
3.2: 0.22 0.03 0.00 0.01 0.06
3.4: 0.34 0.04 0.00 0.01 0.09
3.6: 0.39 0.05 0.00 0.01 0.11
3.8: 0.37 0.05 0.00 0.01 0.11
4.0: 0.39 0.05 0.00 0.01 0.11
4.2: 0.39 0.05 0.00 0.01 0.11
4.4: 0.41 0.06 0.00 0.01 0.12
4.6: 0.38 0.05 0.00 0.01 0.12
4.8: 0.42 0.06 0.00 0.01 0.13
5.0: 0.46 0.07 0.00 0.01 0.14
5.2: 0.43 0.07 0.00 0.01 0.13
5.4: 0.43 0.07 0.00 0.01 0.14
5.6: 0.44 0.08 0.00 0.01 0.14
5.8: 0.45 0.08 0.00 0.01 0.14
6.0: 0.42 0.08 0.00 0.02 0.13
6.2: 0.44 0.08 0.00 0.02 0.13
6.4: 0.44 0.08 0.00 0.02 0.13
6.6: 0.43 0.08 0.00 0.02 0.13
6.8: 0.42 0.08 0.00 0.02 0.13
7.0: 0.39 0.08 0.00 0.02 0.11
7.2: 0.40 0.08 0.00 0.02 0.11
7.4: 0.37 0.08 0.00 0.02 0.10
7.6: 0.35 0.08 0.00 0.02 0.09
7.8: 0.34 0.08 0.00 0.02 0.09
8.0: 0.36 0.08 0.00 0.03 0.09
8.2: 0.31 0.07 0.00 0.03 0.08
8.4: 0.23 0.05 0.00 0.02 0.06

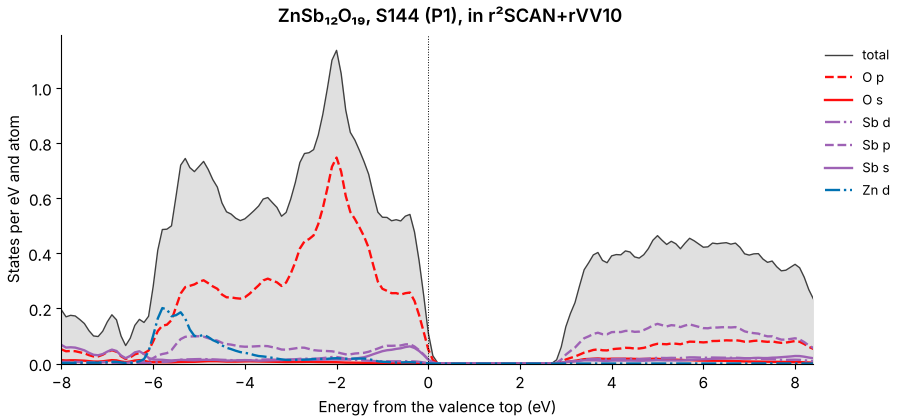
Density of states of S144, smeared by 0.1 eV. The gap on the k-mesh is 2.91 eV. The valence top has most weight on O p, and the conduction bottom on Sb p. No bands along a path were calculated for this cell of 64 atoms.

S153, an ordered state, has 64 atoms in the cell that was calculated.
Its relaxation, from the learned potential's structure, with the volume in Å³/atom, the pressure in GPa, the largest force in eV/Å and the energy in meV/atom above the last step's:
17.440 +1.91 0.576 +2.34
17.791 +1.50 0.613 +2.75
17.477 +0.01 0.084 +0.16
17.465 -0.13 0.083 +0.23
17.478 +0.01 0.032 0.00
Relaxed:
P1; a 7.062, b 7.777, c 20.424, α 86.4, β 88.1, γ 88.3
Zn 0.933 0.769 0.767
Zn 0.904 0.248 0.244
Sb 0.363 0.265 0.533
Sb 0.400 0.941 0.708
Sb 0.981 0.484 0.881
Sb 0.855 0.077 0.643
Sb 0.734 0.523 0.650
Sb 0.658 0.261 0.996
Sb 0.794 0.140 0.811
Sb 0.238 0.499 0.721
Sb 0.204 0.707 0.546
Sb 0.197 0.027 0.894
Sb 0.508 0.623 0.842
Sb 0.744 0.819 0.986
Sb 0.259 0.771 0.046
Sb 0.387 0.440 0.208
Sb 0.978 0.003 0.368
Sb 0.840 0.556 0.143
Sb 0.709 0.988 0.141
Sb 0.688 0.788 0.491
Sb 0.844 0.605 0.313
Sb 0.238 0.998 0.209
Sb 0.167 0.235 0.045
Sb 0.274 0.549 0.389
Sb 0.494 0.113 0.337
Sb 0.856 0.367 0.491
O 0.213 0.814 0.953
O 0.064 0.163 0.961
O 0.608 0.036 0.960
O 0.640 0.231 0.536
O 0.361 0.497 0.566
O 0.916 0.462 0.575
O 0.947 0.614 0.694
O 0.717 0.367 0.909
O 0.630 0.935 0.650
O 0.391 0.336 0.998
O 0.008 0.299 0.817
O 0.751 0.277 0.687
O 0.932 0.007 0.736
O 0.499 0.481 0.767
O 0.159 0.623 0.802
O 0.315 0.726 0.676
O 0.793 0.632 0.832
O 0.946 0.961 0.864
O 0.526 0.847 0.787
O 0.346 0.331 0.438
O 0.102 0.621 0.465
O 0.683 0.553 0.459
O 0.536 0.724 0.044
O 0.293 0.011 0.068
O 0.871 0.899 0.063
O 0.933 0.085 0.176
O 0.724 0.882 0.400
O 0.651 0.385 0.175
O 0.412 0.823 0.493
O 0.010 0.804 0.310
O 0.730 0.752 0.186
O 0.967 0.494 0.229
O 0.502 0.009 0.252
O 0.133 0.117 0.287
O 0.286 0.238 0.169
O 0.776 0.163 0.326
O 0.037 0.456 0.358
O 0.442 0.356 0.298
Zn has 4 O at 1.92–2.08 Å; Sb has 3 or 4 O at 1.94–2.34 Å.
By those neighbours, no two Zn share an anion; the Sb polyhedra share corners with one another and form a three-dimensional network. All the bonds between cations and anions together form a three-dimensional network.

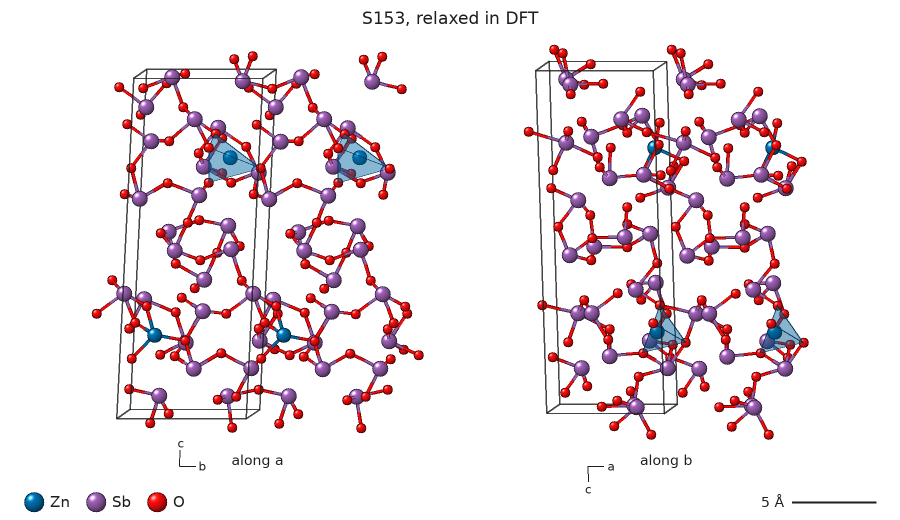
S153, relaxed in DFT, seen along a (left) and along b (right), with its conventional cell outlined. Polyhedra are drawn round Zn where four to nine neighbours enclose it.

Volume 17.48 Å³/atom. Energy +14.2 meV/atom above DFT's lowest, where the learned potential had +11.3 above its own lowest of these.
On the final k-mesh, 4×3×1, the largest force is 0.028 eV/Å.
The gap is 2.76 eV, and the smallest direct one 2.87 eV.
The valence top lies at k = (0.000, 0.000, 0.000) in the calculated cell's axes, and is 59% O p, 18% Sb p and 18% Sb s. Its inverse masses along x, y and z are 0.62, 0.55 and 0.08 per electron mass.
The conduction bottom lies at k = (0.500, 0.000, 0.000) in the calculated cell's axes, and is 46% Sb p, 23% O p, 10% Sb s, 9% Sb d and 8% O s. Its inverse masses along x, y and z are 0.78, 1.30 and 0.08 per electron mass.
The relaxation and the bands in r²SCAN+rVV10 took 15234 s on 16 CPU cores (AMD EPYC).
In our DFT code, on that code's own k-mesh, r²SCAN without rVV10 gives a gap of 2.88 eV and the hybrid with 21.1% exact exchange 4.18 eV. That share is 1/ε∞, with ε∞ = 4.74 from r²SCAN's linear response for S1, since this one's own ε∞ wasn't calculated. Adding the shift gives 4.07 eV.
The density of states per eV and atom, smeared by 0.1 eV, against the energy in eV from the valence top. An orbital's share counts only what lies in the atoms' spheres. Energies with no states are left out. Columns: total, O p, Zn d, Sb s, Sb p.
-8.0: 0.18 0.05 0.00 0.06 0.01
-7.8: 0.16 0.04 0.00 0.05 0.01
-7.6: 0.15 0.04 0.00 0.05 0.01
-7.4: 0.13 0.03 0.00 0.04 0.01
-7.2: 0.10 0.03 0.00 0.03 0.00
-7.0: 0.17 0.05 0.01 0.05 0.01
-6.8: 0.14 0.04 0.01 0.04 0.01
-6.6: 0.07 0.02 0.00 0.02 0.00
-6.4: 0.15 0.04 0.01 0.04 0.01
-6.2: 0.14 0.03 0.02 0.03 0.01
-6.0: 0.33 0.10 0.12 0.01 0.02
-5.8: 0.47 0.14 0.18 0.01 0.04
-5.6: 0.50 0.17 0.15 0.01 0.06
-5.4: 0.72 0.27 0.17 0.01 0.09
-5.2: 0.74 0.29 0.13 0.01 0.10
-5.0: 0.71 0.29 0.10 0.01 0.10
-4.8: 0.69 0.28 0.10 0.01 0.09
-4.6: 0.67 0.28 0.09 0.01 0.09
-4.4: 0.55 0.24 0.06 0.01 0.07
-4.2: 0.52 0.23 0.05 0.01 0.06
-4.0: 0.51 0.23 0.04 0.01 0.06
-3.8: 0.56 0.27 0.03 0.01 0.06
-3.6: 0.62 0.31 0.03 0.01 0.07
-3.4: 0.58 0.30 0.02 0.01 0.06
-3.2: 0.54 0.28 0.02 0.01 0.05
-3.0: 0.64 0.35 0.01 0.01 0.06
-2.8: 0.75 0.43 0.01 0.01 0.06
-2.6: 0.77 0.46 0.01 0.01 0.05
-2.4: 0.85 0.52 0.02 0.01 0.05
-2.2: 0.97 0.62 0.02 0.01 0.04
-2.0: 1.14 0.75 0.02 0.02 0.04
-1.8: 0.89 0.59 0.02 0.01 0.03
-1.6: 0.78 0.50 0.02 0.02 0.04
-1.4: 0.73 0.46 0.02 0.02 0.04
-1.2: 0.58 0.33 0.01 0.03 0.05
-1.0: 0.56 0.28 0.01 0.05 0.07
-0.8: 0.53 0.26 0.00 0.05 0.06
-0.6: 0.53 0.26 0.00 0.06 0.07
-0.4: 0.51 0.24 0.01 0.06 0.06
-0.2: 0.33 0.15 0.00 0.04 0.04
0.0: 0.10 0.05 0.00 0.01 0.01
2.8: 0.03 0.00 0.00 0.00 0.01
3.0: 0.13 0.02 0.00 0.00 0.03
3.2: 0.24 0.03 0.00 0.01 0.06
3.4: 0.37 0.04 0.00 0.01 0.10
3.6: 0.38 0.05 0.00 0.01 0.11
3.8: 0.37 0.05 0.00 0.01 0.11
4.0: 0.41 0.06 0.00 0.01 0.12
4.2: 0.41 0.06 0.00 0.01 0.12
4.4: 0.37 0.05 0.00 0.01 0.11
4.6: 0.41 0.06 0.00 0.01 0.12
4.8: 0.44 0.07 0.00 0.01 0.14
5.0: 0.43 0.07 0.00 0.01 0.13
5.2: 0.43 0.07 0.00 0.01 0.13
5.4: 0.45 0.08 0.00 0.01 0.14
5.6: 0.43 0.07 0.00 0.01 0.13
5.8: 0.44 0.08 0.00 0.01 0.14
6.0: 0.42 0.08 0.00 0.01 0.13
6.2: 0.46 0.08 0.00 0.02 0.14
6.4: 0.45 0.09 0.00 0.02 0.14
6.6: 0.38 0.07 0.00 0.02 0.11
6.8: 0.42 0.08 0.00 0.02 0.13
7.0: 0.39 0.08 0.00 0.02 0.11
7.2: 0.41 0.09 0.00 0.02 0.11
7.4: 0.39 0.08 0.00 0.02 0.11
7.6: 0.33 0.07 0.00 0.02 0.09
7.8: 0.33 0.07 0.00 0.02 0.08
8.0: 0.36 0.08 0.00 0.03 0.09
8.2: 0.31 0.07 0.00 0.02 0.08

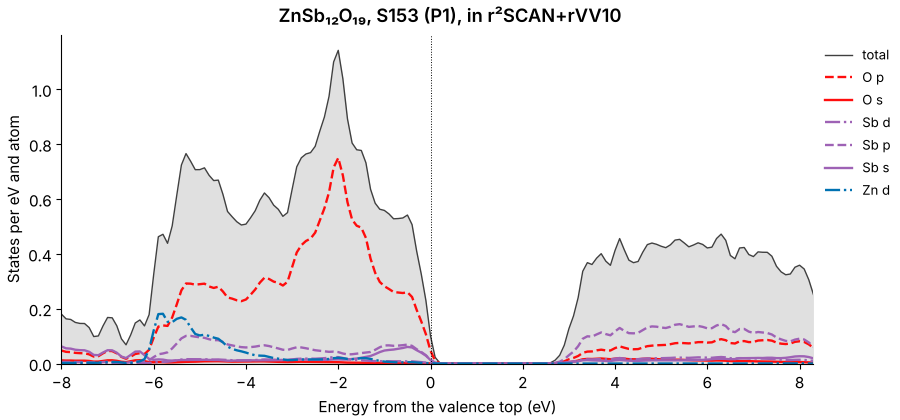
Density of states of S153, smeared by 0.1 eV. The gap on the k-mesh is 2.76 eV. The valence top has most weight on O p, and the conduction bottom on Sb p. No bands along a path were calculated for this cell of 64 atoms.

S305, an ordered state, has 32 atoms in the cell that was calculated.
Its relaxation, from the learned potential's structure, with the volume in Å³/atom, the pressure in GPa, the largest force in eV/Å and the energy in meV/atom above the last step's:
17.447 +1.92 0.557 +2.29
17.798 +1.49 0.540 +2.53
17.375 +0.25 0.066 +0.17
17.501 -0.12 0.082 +0.17
17.499 -0.01 0.020 -0.02
17.439 +0.03 0.019 0.00
Relaxed:
P1; a 7.140, b 9.416, c 10.121, α 62.7, β 70.5, γ 71.2
Zn 0.651 0.365 0.013
Sb 0.273 0.059 0.733
Sb 0.859 0.986 0.029
Sb 0.274 0.168 0.103
Sb 0.480 0.936 0.421
Sb 0.923 0.004 0.526
Sb 0.976 0.483 0.684
Sb 0.389 0.334 0.353
Sb 0.153 0.755 0.299
Sb 0.211 0.605 0.868
Sb 0.864 0.448 0.245
Sb 0.649 0.765 0.883
Sb 0.580 0.321 0.659
O 0.911 0.918 0.233
O 0.363 0.409 0.010
O 0.954 0.582 0.026
O 0.040 0.242 0.247
O 0.432 0.414 0.492
O 0.743 0.567 0.827
O 0.525 0.114 0.468
O 0.023 0.700 0.519
O 0.884 0.863 0.753
O 0.832 0.220 0.549
O 0.286 0.917 0.282
O 0.476 0.135 0.219
O 0.152 0.918 0.950
O 0.478 0.119 0.788
O 0.483 0.863 0.728
O 0.202 0.988 0.539
O 0.639 0.406 0.196
O 0.180 0.460 0.786
O 0.866 0.215 0.946
Zn has 4 O at 1.90–2.07 Å; Sb has 3 or 4 O at 1.94–2.38 Å.
By those neighbours, no two Zn share an anion; the Sb polyhedra share corners and edges with one another and form a three-dimensional network. All the bonds between cations and anions together form a three-dimensional network.

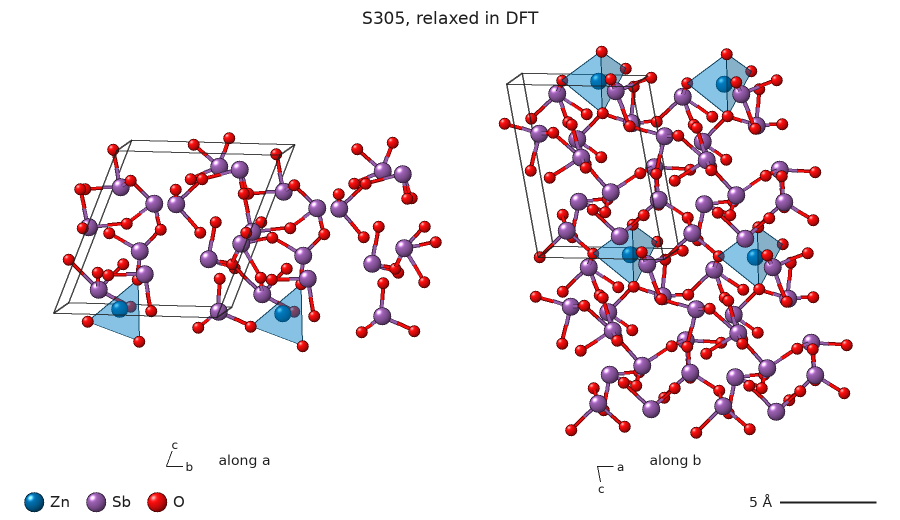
S305, relaxed in DFT, seen along a (left) and along b (right), with its conventional cell outlined. Polyhedra are drawn round Zn.

Volume 17.44 Å³/atom. Energy +17.6 meV/atom above DFT's lowest, where the learned potential had +14.1 above its own lowest of these.
On the final k-mesh, 4×3×3, the largest force is 0.025 eV/Å.
The gap is 2.80 eV, and the smallest direct one 2.88 eV.
The valence top lies at V, and is 59% O p, 20% Sb s and 16% Sb p. Its inverse masses along x, y and z are 0.41, 0.49 and 0.39 per electron mass.
The conduction bottom lies at Γ, and is 51% Sb p, 20% O p, 12% O s, 7% Sb s and 6% Sb d. Its inverse masses along x, y and z are 0.73, 1.16 and 0.46 per electron mass.
The relaxation and the bands in r²SCAN+rVV10 took 6911 s on 16 CPU cores (AMD EPYC).
In our DFT code, on that code's own k-mesh, r²SCAN without rVV10 gives a gap of 2.85 eV and the hybrid with 21.1% exact exchange 4.18 eV. That share is 1/ε∞, with ε∞ = 4.74 from r²SCAN's linear response for S1, since this one's own ε∞ wasn't calculated. Adding the shift gives 4.13 eV.
The bands nearest the valence top, in eV from it:
Γ: -1.15 -0.95 -0.86 -0.82 -0.66 -0.53 -0.45 -0.17 2.82 3.02 3.52 3.61 3.82 3.87 3.92 4.14
X: -1.12 -0.99 -0.76 -0.73 -0.70 -0.51 -0.42 -0.01 2.87 3.22 3.46 3.57 3.85 3.91 3.94 4.05
Y: -1.17 -0.97 -0.91 -0.76 -0.60 -0.42 -0.16 -0.12 2.82 3.28 3.55 3.70 3.86 3.98 4.05 4.21
Z: -1.01 -0.96 -0.86 -0.78 -0.66 -0.51 -0.47 -0.13 2.90 3.01 3.40 3.55 3.74 3.80 4.00 4.33
R: -1.04 -0.94 -0.86 -0.73 -0.60 -0.53 -0.42 -0.07 3.12 3.37 3.49 3.63 3.83 4.00 4.06 4.15
T: -1.03 -0.89 -0.80 -0.74 -0.71 -0.44 -0.27 -0.10 3.02 3.24 3.38 3.60 3.75 3.97 4.03 4.22
U: -1.07 -1.02 -0.88 -0.71 -0.69 -0.56 -0.46 -0.03 2.91 3.15 3.38 3.53 3.77 4.01 4.09 4.31
V: -1.11 -0.97 -0.90 -0.73 -0.65 -0.44 -0.36 0.01 3.09 3.35 3.57 3.70 3.77 3.80 3.85 4.00
0.5 of the way from Γ to X: -1.12 -0.99 -0.82 -0.76 -0.68 -0.52 -0.43 -0.09 2.87 3.13 3.45 3.59 3.77 3.88 3.93 4.17
0.5 of the way from Y to Γ: -1.13 -0.97 -0.87 -0.80 -0.68 -0.45 -0.31 -0.13 2.91 3.23 3.28 3.65 3.76 3.85 4.06 4.25
0.5 of the way from Γ to Z: -1.08 -0.96 -0.84 -0.82 -0.66 -0.52 -0.46 -0.15 2.87 3.00 3.47 3.64 3.67 3.81 4.04 4.23
0.5 of the way from R to Γ: -1.09 -0.97 -0.80 -0.77 -0.72 -0.49 -0.37 -0.12 2.96 3.24 3.45 3.70 3.78 3.84 4.07 4.20
0.5 of the way from Γ to T: -1.05 -0.96 -0.88 -0.77 -0.69 -0.45 -0.31 -0.15 2.91 3.26 3.35 3.64 3.78 3.84 4.05 4.22
0.5 of the way from U to Γ: -1.07 -1.01 -0.88 -0.79 -0.63 -0.57 -0.47 -0.08 2.92 3.05 3.37 3.60 3.76 3.96 4.11 4.16
0.5 of the way from Γ to V: -1.11 -0.95 -0.87 -0.78 -0.71 -0.45 -0.33 -0.11 2.99 3.23 3.36 3.61 3.77 3.83 4.01 4.20
The density of states per eV and atom, smeared by 0.1 eV, against the energy in eV from the valence top. An orbital's share counts only what lies in the atoms' spheres. Energies with no states are left out. Columns: total, O p, Zn d, Sb s, Sb p.
-8.0: 0.18 0.05 0.00 0.06 0.01
-7.8: 0.22 0.06 0.00 0.07 0.01
-7.6: 0.20 0.05 0.00 0.07 0.01
-7.4: 0.17 0.04 0.00 0.05 0.01
-7.2: 0.20 0.05 0.01 0.06 0.01
-7.0: 0.05 0.01 0.00 0.02 0.00
-6.8: 0.02 0.01 0.00 0.01 0.00
-6.6: 0.09 0.02 0.01 0.03 0.00
-6.4: 0.17 0.05 0.01 0.04 0.01
-6.2: 0.18 0.06 0.04 0.01 0.02
-6.0: 0.45 0.16 0.12 0.01 0.05
-5.8: 0.59 0.19 0.20 0.01 0.06
-5.6: 0.68 0.23 0.19 0.01 0.08
-5.4: 0.68 0.26 0.13 0.01 0.09
-5.2: 0.63 0.24 0.12 0.01 0.08
-5.0: 0.68 0.26 0.13 0.02 0.08
-4.8: 0.65 0.25 0.11 0.02 0.08
-4.6: 0.64 0.26 0.08 0.02 0.08
-4.4: 0.61 0.27 0.05 0.01 0.08
-4.2: 0.53 0.24 0.03 0.01 0.06
-4.0: 0.55 0.27 0.03 0.01 0.06
-3.8: 0.51 0.26 0.02 0.01 0.05
-3.6: 0.51 0.26 0.02 0.01 0.05
-3.4: 0.64 0.35 0.02 0.01 0.06
-3.2: 0.71 0.39 0.02 0.01 0.06
-3.0: 0.70 0.40 0.01 0.01 0.06
-2.8: 0.78 0.46 0.01 0.01 0.06
-2.6: 0.83 0.51 0.01 0.01 0.05
-2.4: 0.91 0.58 0.01 0.01 0.04
-2.2: 1.10 0.71 0.02 0.02 0.04
-2.0: 1.04 0.68 0.03 0.02 0.04
-1.8: 0.80 0.52 0.02 0.01 0.03
-1.6: 0.57 0.35 0.02 0.02 0.03
-1.4: 0.55 0.32 0.02 0.03 0.04
-1.2: 0.53 0.29 0.01 0.04 0.05
-1.0: 0.52 0.26 0.01 0.05 0.06
-0.8: 0.63 0.31 0.01 0.06 0.08
-0.6: 0.47 0.23 0.00 0.05 0.06
-0.4: 0.38 0.18 0.00 0.05 0.05
-0.2: 0.19 0.09 0.00 0.03 0.02
0.0: 0.18 0.08 0.00 0.03 0.02
0.2: 0.01 0.00 0.00 0.00 0.00
2.8: 0.08 0.01 0.00 0.00 0.02
3.0: 0.24 0.03 0.00 0.01 0.06
3.2: 0.29 0.04 0.00 0.01 0.07
3.4: 0.31 0.04 0.00 0.01 0.08
3.6: 0.37 0.05 0.00 0.01 0.10
3.8: 0.46 0.06 0.00 0.01 0.13
4.0: 0.41 0.05 0.00 0.01 0.12
4.2: 0.38 0.05 0.00 0.01 0.11
4.4: 0.39 0.06 0.00 0.01 0.11
4.6: 0.46 0.07 0.00 0.01 0.14
4.8: 0.42 0.06 0.00 0.01 0.13
5.0: 0.41 0.06 0.00 0.01 0.13
5.2: 0.39 0.06 0.00 0.01 0.12
5.4: 0.44 0.07 0.00 0.01 0.14
5.6: 0.47 0.08 0.00 0.01 0.15
5.8: 0.44 0.08 0.00 0.01 0.14
6.0: 0.48 0.09 0.00 0.01 0.15
6.2: 0.46 0.09 0.00 0.01 0.15
6.4: 0.45 0.09 0.00 0.02 0.14
6.6: 0.43 0.09 0.00 0.02 0.13
6.8: 0.41 0.08 0.00 0.02 0.12
7.0: 0.43 0.09 0.00 0.02 0.12
7.2: 0.41 0.09 0.00 0.03 0.11
7.4: 0.42 0.09 0.00 0.03 0.11
7.6: 0.42 0.10 0.00 0.03 0.11
7.8: 0.36 0.08 0.00 0.03 0.09
8.0: 0.37 0.09 0.00 0.03 0.09
8.2: 0.33 0.08 0.00 0.03 0.08
8.4: 0.30 0.07 0.00 0.03 0.07
8.6: 0.20 0.05 0.00 0.02 0.04
8.8: 0.12 0.03 0.00 0.01 0.02
9.0: 0.10 0.02 0.00 0.00 0.02

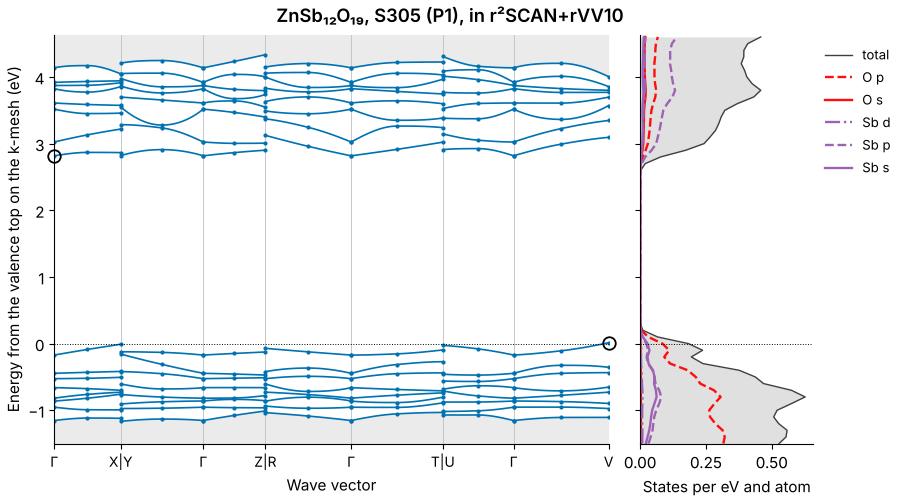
Bands and density of states of S305, in its cell of 32 atoms. The gap is 2.80 eV and indirect. The valence top lies at V with most weight on O p, and the conduction bottom at Γ with most on Sb p. Dots are calculated levels and lines join them in order of energy; only 16 bands round the valence top were kept, and any others lie in the grey areas. Rings mark the band edges.

S380, an ordered state, has 32 atoms in the cell that was calculated.
Its relaxation, from the learned potential's structure, with the volume in Å³/atom, the pressure in GPa, the largest force in eV/Å and the energy in meV/atom above the last step's:
17.185 +1.91 0.545 +2.18
17.531 +1.41 0.528 +2.51
17.229 +0.09 0.053 +0.13
17.276 -0.21 0.096 +0.38
17.268 +0.03 0.017 0.00
Relaxed:
P1; a 7.104, b 7.202, c 10.993, α 99.3, β 92.3, γ 94.6
Zn 0.990 0.077 0.410
Sb 0.859 0.519 0.896
Sb 0.510 0.863 0.426
Sb 0.013 0.947 0.711
Sb 0.228 0.467 0.705
Sb 0.536 0.889 0.829
Sb 0.824 0.314 0.157
Sb 0.682 0.831 0.130
Sb 0.384 0.305 0.348
Sb 0.671 0.259 0.604
Sb 0.167 0.881 0.126
Sb 0.024 0.612 0.445
Sb 0.335 0.421 0.050
O 0.149 0.316 0.436
O 0.740 0.163 0.438
O 0.259 0.643 0.162
O 0.260 0.274 0.182
O 0.886 0.185 0.702
O 0.907 0.740 0.035
O 0.026 0.585 0.623
O 0.353 0.016 0.328
O 0.540 0.732 0.962
O 0.419 0.676 0.709
O 0.294 0.676 0.440
O 0.123 0.585 0.860
O 0.971 0.924 0.247
O 0.789 0.820 0.774
O 0.964 0.357 0.011
O 0.983 0.889 0.526
O 0.490 0.028 0.589
O 0.614 0.468 0.118
O 0.700 0.077 0.066
Zn has 4 O at 1.95–2.00 Å; Sb has 3 or 4 O at 1.94–2.37 Å (uncounted ones from 2.36).
By those neighbours, no two Zn share an anion; the Sb polyhedra share corners and edges with one another and form a three-dimensional network. All the bonds between cations and anions together form a three-dimensional network.

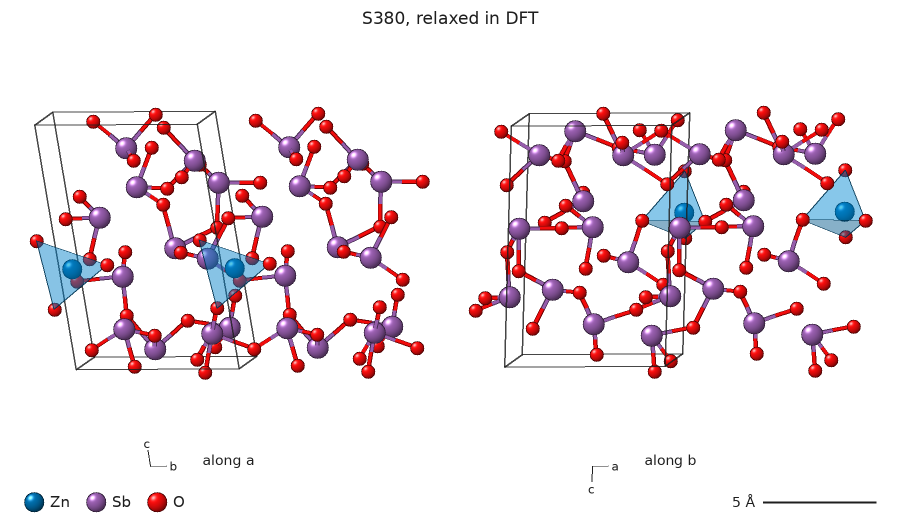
S380, relaxed in DFT, seen along a (left) and along b (right), with its conventional cell outlined. Polyhedra are drawn round Zn.

Volume 17.27 Å³/atom. Energy +17.6 meV/atom above DFT's lowest, where the learned potential had +16.0 above its own lowest of these.
On the final k-mesh, 4×4×2, the largest force is 0.026 eV/Å.
The gap is 2.90 eV, and direct to within 0.005 eV.
The valence top lies at Y, and is 55% O p, 20% Sb p and 20% Sb s. Its inverse masses along x, y and z are 0.62, 0.17 and 0.46 per electron mass.
The conduction bottom lies at Γ, and is 47% Sb p, 21% O p, 12% Sb s, 9% O s and 7% Sb d. Its inverse masses along x, y and z are 0.19, 1.30 and 0.04 per electron mass.
The relaxation and the bands in r²SCAN+rVV10 took 7180 s on 16 CPU cores (AMD EPYC).
In our DFT code, on that code's own k-mesh, r²SCAN without rVV10 gives a gap of 2.95 eV and the hybrid with 21.1% exact exchange 4.26 eV. That share is 1/ε∞, with ε∞ = 4.74 from r²SCAN's linear response for S1, since this one's own ε∞ wasn't calculated. Adding the shift gives 4.21 eV.
The bands nearest the valence top, in eV from it:
Γ: -1.12 -0.99 -0.85 -0.76 -0.61 -0.48 -0.24 -0.08 2.90 3.20 3.29 3.66 3.91 3.99 4.10 4.21
X: -1.06 -0.95 -0.84 -0.65 -0.56 -0.52 -0.40 -0.17 3.13 3.31 3.50 3.51 3.64 3.99 4.07 4.37
Y: -1.06 -0.99 -0.87 -0.79 -0.70 -0.48 -0.33 0.00 2.91 3.07 3.35 3.53 3.96 4.09 4.12 4.41
Z: -1.01 -0.91 -0.81 -0.61 -0.56 -0.51 -0.45 -0.05 3.16 3.37 3.58 3.69 3.85 4.03 4.10 4.18
R_2: -1.05 -0.95 -0.72 -0.67 -0.58 -0.49 -0.44 -0.13 2.96 3.17 3.55 3.75 3.79 3.92 4.05 4.16
T_2: -1.04 -0.98 -0.88 -0.69 -0.60 -0.47 -0.36 0.00 2.99 3.27 3.65 3.79 3.86 3.98 4.11 4.22
U_2: -1.03 -0.91 -0.78 -0.66 -0.61 -0.47 -0.35 -0.20 3.13 3.24 3.40 3.67 3.74 3.89 3.93 4.23
V_2: -1.15 -1.08 -0.82 -0.65 -0.59 -0.50 -0.30 -0.22 3.12 3.38 3.49 3.52 3.71 3.90 4.07 4.22
0.5 of the way from Γ to X: -1.09 -1.04 -0.81 -0.67 -0.64 -0.42 -0.34 -0.15 2.98 3.22 3.46 3.59 3.73 4.07 4.19 4.28
0.5 of the way from Y to Γ: -1.09 -0.99 -0.86 -0.78 -0.64 -0.48 -0.29 -0.03 2.90 3.15 3.31 3.56 3.96 4.05 4.19 4.28
0.5 of the way from Γ to Z: -1.06 -0.95 -0.83 -0.69 -0.66 -0.50 -0.30 -0.07 3.11 3.27 3.36 3.66 3.90 3.98 4.03 4.21
0.5 of the way from R_2 to Γ: -1.08 -0.94 -0.80 -0.73 -0.58 -0.43 -0.36 -0.09 2.98 3.17 3.50 3.65 3.75 4.00 4.07 4.29
0.5 of the way from Γ to T_2: -1.06 -0.95 -0.87 -0.72 -0.67 -0.45 -0.33 -0.04 3.03 3.19 3.46 3.62 3.94 4.02 4.08 4.25
0.5 of the way from U_2 to Γ: -1.12 -0.94 -0.82 -0.70 -0.59 -0.42 -0.32 -0.13 3.10 3.18 3.36 3.62 3.74 3.95 4.02 4.36
0.5 of the way from Γ to V_2: -1.10 -0.95 -0.85 -0.67 -0.65 -0.48 -0.28 -0.17 3.01 3.18 3.35 3.67 3.80 4.06 4.15 4.29
The density of states per eV and atom, smeared by 0.1 eV, against the energy in eV from the valence top. An orbital's share counts only what lies in the atoms' spheres. Energies with no states are left out. Columns: total, O p, Zn d, Sb s, Sb p.
-8.0: 0.21 0.05 0.00 0.07 0.01
-7.8: 0.30 0.08 0.00 0.10 0.01
-7.6: 0.24 0.06 0.00 0.08 0.01
-7.4: 0.11 0.03 0.00 0.03 0.00
-7.2: 0.15 0.04 0.00 0.05 0.01
-7.0: 0.19 0.05 0.00 0.06 0.01
-6.8: 0.11 0.03 0.00 0.03 0.01
-6.6: 0.12 0.03 0.00 0.03 0.01
-6.4: 0.05 0.01 0.00 0.01 0.00
-6.2: 0.02 0.01 0.00 0.00 0.00
-6.0: 0.25 0.10 0.05 0.00 0.03
-5.8: 0.55 0.21 0.12 0.01 0.07
-5.6: 0.59 0.22 0.12 0.01 0.07
-5.4: 0.70 0.28 0.13 0.01 0.09
-5.2: 0.74 0.29 0.14 0.01 0.10
-5.0: 0.72 0.27 0.17 0.01 0.09
-4.8: 0.63 0.24 0.14 0.01 0.07
-4.6: 0.66 0.26 0.12 0.01 0.08
-4.4: 0.61 0.25 0.08 0.01 0.07
-4.2: 0.65 0.29 0.06 0.01 0.08
-4.0: 0.58 0.27 0.04 0.01 0.07
-3.8: 0.60 0.29 0.04 0.01 0.07
-3.6: 0.59 0.30 0.03 0.01 0.06
-3.4: 0.53 0.28 0.02 0.01 0.05
-3.2: 0.58 0.32 0.02 0.01 0.05
-3.0: 0.60 0.34 0.01 0.01 0.05
-2.8: 0.70 0.40 0.01 0.01 0.05
-2.6: 0.84 0.50 0.02 0.02 0.05
-2.4: 0.96 0.60 0.02 0.02 0.05
-2.2: 1.03 0.67 0.02 0.01 0.04
-2.0: 1.01 0.66 0.02 0.01 0.04
-1.8: 0.94 0.62 0.02 0.02 0.04
-1.6: 0.86 0.56 0.03 0.02 0.04
-1.4: 0.56 0.32 0.02 0.03 0.04
-1.2: 0.48 0.26 0.02 0.04 0.04
-1.0: 0.50 0.25 0.01 0.04 0.05
-0.8: 0.52 0.25 0.01 0.05 0.06
-0.6: 0.59 0.29 0.01 0.06 0.07
-0.4: 0.42 0.20 0.00 0.05 0.06
-0.2: 0.24 0.11 0.00 0.03 0.03
0.0: 0.14 0.06 0.00 0.02 0.02
0.2: 0.01 0.00 0.00 0.00 0.00
2.8: 0.03 0.00 0.00 0.00 0.01
3.0: 0.21 0.03 0.00 0.01 0.05
3.2: 0.31 0.04 0.00 0.01 0.08
3.4: 0.29 0.04 0.00 0.01 0.08
3.6: 0.37 0.05 0.00 0.01 0.10
3.8: 0.36 0.05 0.00 0.01 0.10
4.0: 0.44 0.06 0.00 0.01 0.13
4.2: 0.44 0.06 0.00 0.01 0.13
4.4: 0.46 0.07 0.00 0.01 0.13
4.6: 0.41 0.06 0.00 0.01 0.12
4.8: 0.42 0.07 0.00 0.01 0.13
5.0: 0.42 0.07 0.00 0.01 0.13
5.2: 0.45 0.07 0.00 0.01 0.15
5.4: 0.48 0.08 0.00 0.01 0.16
5.6: 0.45 0.08 0.00 0.01 0.15
5.8: 0.41 0.07 0.00 0.01 0.13
6.0: 0.35 0.06 0.00 0.01 0.11
6.2: 0.44 0.08 0.00 0.02 0.14
6.4: 0.46 0.09 0.00 0.02 0.15
6.6: 0.43 0.08 0.00 0.02 0.13
6.8: 0.42 0.08 0.00 0.02 0.13
7.0: 0.43 0.09 0.00 0.02 0.13
7.2: 0.33 0.07 0.00 0.02 0.09
7.4: 0.34 0.07 0.00 0.02 0.09
7.6: 0.45 0.10 0.00 0.03 0.11
7.8: 0.37 0.08 0.00 0.02 0.09
8.0: 0.30 0.07 0.00 0.02 0.08
8.2: 0.25 0.05 0.00 0.02 0.06
8.4: 0.22 0.05 0.00 0.02 0.06

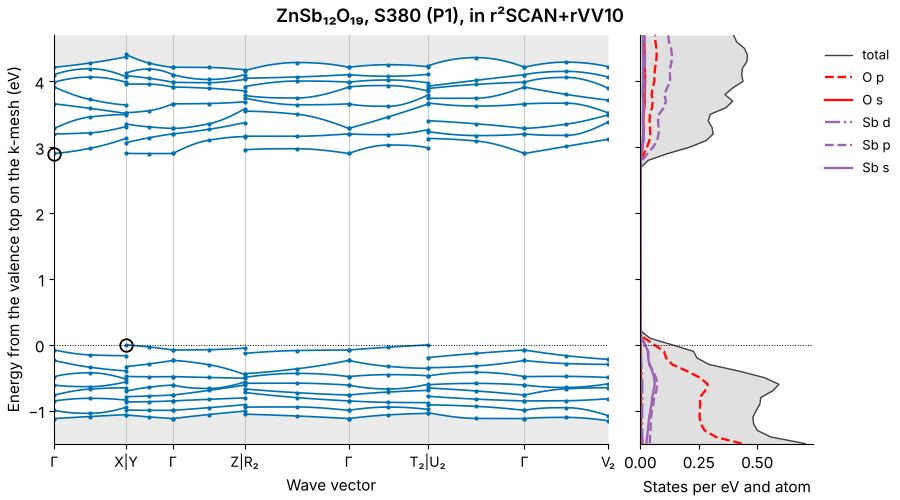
Bands and density of states of S380, in its cell of 32 atoms. The gap is 2.90 eV and direct to within 0.005 eV. The valence top lies at Y with most weight on O p, and the conduction bottom at Γ with most on Sb p. Dots are calculated levels and lines join them in order of energy; only 16 bands round the valence top were kept, and any others lie in the grey areas. Rings mark the band edges.

S4, an ordered state, has 64 atoms in the cell that was calculated.
Its relaxation, from the learned potential's structure, with the volume in Å³/atom, the pressure in GPa, the largest force in eV/Å and the energy in meV/atom above the last step's:
16.787 +2.00 0.537 +2.22
17.124 +1.44 0.508 +2.52
16.900 -0.01 0.085 +0.14
16.854 -0.07 0.109 +0.18
16.905 0.00 0.038 0.00
Relaxed:
P1; a 9.775, b 9.910, c 12.779, α 67.7, β 71.5, γ 78.9
Zn 0.194 0.139 0.608
Zn 0.330 0.458 0.812
Sb 0.982 0.962 0.465
Sb 0.592 0.904 0.110
Sb 0.059 0.556 0.557
Sb 0.937 0.342 0.433
Sb 0.357 0.127 0.831
Sb 0.791 0.714 0.347
Sb 0.822 0.179 0.729
Sb 0.166 0.787 0.200
Sb 0.538 0.339 0.555
Sb 0.398 0.714 0.517
Sb 0.678 0.584 0.705
Sb 0.326 0.441 0.336
Sb 0.971 0.960 0.966
Sb 0.579 0.963 0.558
Sb 0.044 0.566 0.056
Sb 0.895 0.373 0.921
Sb 0.373 0.091 0.339
Sb 0.178 0.176 0.105
Sb 0.780 0.817 0.804
Sb 0.824 0.116 0.235
Sb 0.147 0.795 0.740
Sb 0.527 0.332 0.057
Sb 0.386 0.678 0.934
Sb 0.711 0.484 0.220
O 0.748 0.315 0.558
O 0.998 0.237 0.594
O 0.227 0.164 0.738
O 0.234 0.942 0.593
O 0.783 0.956 0.459
O 0.493 0.050 0.180
O 0.057 0.766 0.456
O 0.957 0.800 0.212
O 0.526 0.764 0.590
O 0.662 0.761 0.240
O 0.808 0.516 0.329
O 0.984 0.528 0.437
O 0.262 0.507 0.484
O 0.259 0.626 0.678
O 0.463 0.310 0.729
O 0.307 0.236 0.444
O 0.953 0.005 0.805
O 0.540 0.544 0.529
O 0.522 0.465 0.337
O 0.725 0.330 0.070
O 0.979 0.220 0.087
O 0.541 0.014 0.399
O 0.215 0.985 0.084
O 0.763 0.018 0.022
O 0.749 0.028 0.700
O 0.942 0.757 0.993
O 0.972 0.785 0.697
O 0.779 0.278 0.297
O 0.684 0.789 0.697
O 0.765 0.537 0.840
O 0.984 0.521 0.936
O 0.241 0.550 0.946
O 0.200 0.710 0.071
O 0.446 0.288 0.230
O 0.252 0.260 0.922
O 0.015 0.046 0.287
O 0.476 0.539 0.054
O 0.491 0.547 0.821
Zn has 4 or 5 O at 1.91–2.13 Å; Sb has 3 or 4 O at 1.90–2.35 Å (uncounted ones from 2.37).
By those neighbours, no two Zn share an anion; the Sb polyhedra share corners and edges with one another and form a three-dimensional network. All the bonds between cations and anions together form a three-dimensional network.

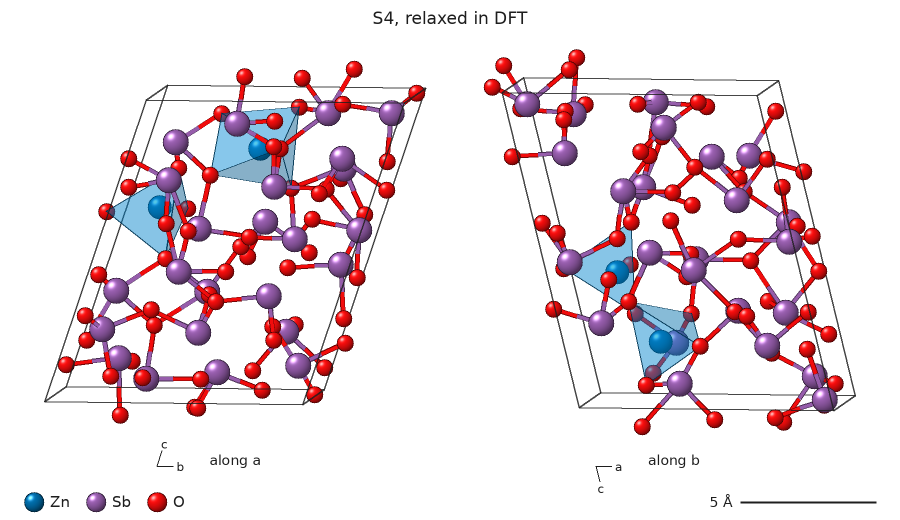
S4, relaxed in DFT, seen along a (left) and along b (right), with its conventional cell outlined. Polyhedra are drawn round Zn.

Volume 16.91 Å³/atom. Energy +3.1 meV/atom above DFT's lowest, where the learned potential had +2.4 above its own lowest of these.
On the final k-mesh, 3×3×2, the largest force is 0.044 eV/Å.
The gap is 3.00 eV, and the smallest direct one 3.03 eV.
The valence top lies at k = (0.000, 0.000, 0.000) in the calculated cell's axes, and is 60% O p, 19% Sb s and 17% Sb p. Its inverse masses along x, y and z are 0.17, 0.69 and 0.28 per electron mass.
The conduction bottom lies at k = (0.333, 0.000, 0.500) in the calculated cell's axes, and is 51% Sb p, 24% O p, 10% Sb d, 9% O s and 5% Sb s. Its inverse masses along x, y and z are 0.20, 0.60 and 0.20 per electron mass.
The relaxation and the bands in r²SCAN+rVV10 took 16919 s on 16 CPU cores (AMD EPYC).
In our DFT code, on that code's own k-mesh, r²SCAN without rVV10 gives a gap of 2.99 eV and the hybrid with 21.1% exact exchange 4.31 eV. That share is 1/ε∞, with ε∞ = 4.74 from r²SCAN's linear response for S1, since this one's own ε∞ wasn't calculated. Adding the shift gives 4.32 eV.
The density of states per eV and atom, smeared by 0.1 eV, against the energy in eV from the valence top. An orbital's share counts only what lies in the atoms' spheres. Energies with no states are left out. Columns: total, O p, Zn d, Sb s, Sb p.
-8.0: 0.21 0.05 0.00 0.07 0.01
-7.8: 0.17 0.04 0.00 0.06 0.01
-7.6: 0.18 0.05 0.00 0.06 0.01
-7.4: 0.16 0.04 0.00 0.05 0.01
-7.2: 0.19 0.05 0.00 0.06 0.01
-7.0: 0.19 0.05 0.00 0.06 0.01
-6.8: 0.09 0.02 0.00 0.03 0.00
-6.6: 0.07 0.02 0.00 0.02 0.00
-6.4: 0.11 0.03 0.00 0.03 0.01
-6.2: 0.06 0.02 0.01 0.01 0.00
-6.0: 0.27 0.10 0.05 0.01 0.03
-5.8: 0.53 0.20 0.11 0.01 0.06
-5.6: 0.62 0.24 0.12 0.01 0.08
-5.4: 0.58 0.23 0.10 0.01 0.08
-5.2: 0.65 0.25 0.13 0.01 0.08
-5.0: 0.71 0.26 0.17 0.01 0.08
-4.8: 0.71 0.25 0.19 0.01 0.08
-4.6: 0.64 0.24 0.14 0.01 0.07
-4.4: 0.60 0.25 0.09 0.01 0.07
-4.2: 0.61 0.27 0.07 0.01 0.07
-4.0: 0.62 0.30 0.04 0.01 0.08
-3.8: 0.53 0.27 0.03 0.01 0.06
-3.6: 0.53 0.27 0.02 0.01 0.06
-3.4: 0.61 0.33 0.02 0.01 0.06
-3.2: 0.64 0.35 0.02 0.01 0.06
-3.0: 0.72 0.41 0.02 0.01 0.06
-2.8: 0.74 0.43 0.02 0.01 0.05
-2.6: 0.75 0.46 0.01 0.01 0.05
-2.4: 0.86 0.54 0.01 0.01 0.04
-2.2: 0.84 0.54 0.01 0.01 0.04
-2.0: 0.92 0.60 0.02 0.01 0.04
-1.8: 0.89 0.58 0.02 0.01 0.03
-1.6: 0.75 0.48 0.02 0.02 0.03
-1.4: 0.63 0.38 0.02 0.02 0.04
-1.2: 0.61 0.35 0.02 0.03 0.05
-1.0: 0.61 0.33 0.01 0.04 0.06
-0.8: 0.54 0.27 0.01 0.05 0.06
-0.6: 0.57 0.28 0.01 0.06 0.07
-0.4: 0.48 0.23 0.00 0.06 0.06
-0.2: 0.43 0.20 0.00 0.05 0.05
0.0: 0.16 0.08 0.00 0.02 0.02
2.8: 0.01 0.00 0.00 0.00 0.00
3.0: 0.13 0.02 0.00 0.00 0.03
3.2: 0.23 0.03 0.00 0.01 0.06
3.4: 0.26 0.03 0.00 0.01 0.07
3.6: 0.35 0.05 0.00 0.01 0.09
3.8: 0.42 0.06 0.00 0.01 0.11
4.0: 0.50 0.08 0.00 0.02 0.14
4.2: 0.43 0.07 0.00 0.02 0.12
4.4: 0.38 0.06 0.00 0.01 0.11
4.6: 0.37 0.06 0.00 0.01 0.11
4.8: 0.41 0.07 0.00 0.02 0.12
5.0: 0.41 0.07 0.00 0.01 0.12
5.2: 0.43 0.07 0.00 0.01 0.13
5.4: 0.42 0.07 0.00 0.01 0.13
5.6: 0.46 0.08 0.00 0.02 0.15
5.8: 0.45 0.08 0.00 0.02 0.14
6.0: 0.42 0.07 0.00 0.02 0.13
6.2: 0.46 0.08 0.00 0.02 0.15
6.4: 0.45 0.08 0.00 0.02 0.15
6.6: 0.40 0.07 0.00 0.02 0.13
6.8: 0.40 0.08 0.00 0.02 0.13
7.0: 0.40 0.08 0.00 0.02 0.13
7.2: 0.36 0.07 0.00 0.02 0.11
7.4: 0.36 0.07 0.00 0.02 0.11
7.6: 0.36 0.07 0.00 0.02 0.11
7.8: 0.34 0.07 0.00 0.02 0.10
8.0: 0.32 0.07 0.00 0.02 0.09
8.2: 0.27 0.06 0.00 0.02 0.07
8.4: 0.27 0.06 0.00 0.02 0.07

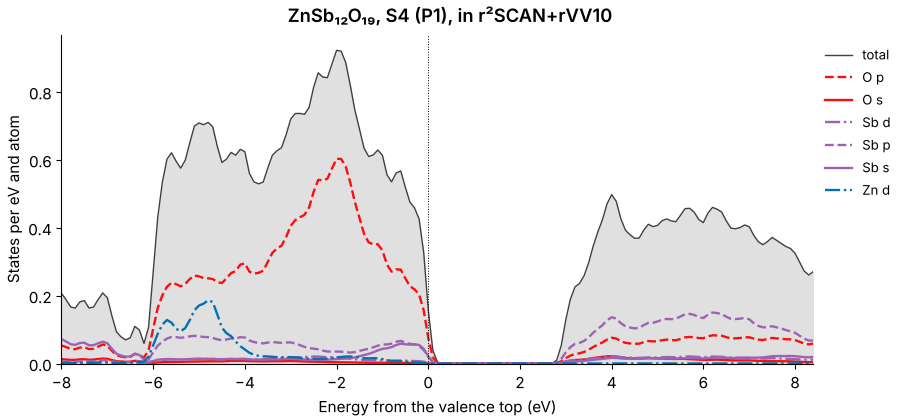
Density of states of S4, smeared by 0.1 eV. The gap on the k-mesh is 3.00 eV. The valence top has most weight on O p, and the conduction bottom on Sb p. No bands along a path were calculated for this cell of 64 atoms.

S687, an ordered state, has 32 atoms in the cell that was calculated.
Its relaxation, from the learned potential's structure, with the volume in Å³/atom, the pressure in GPa, the largest force in eV/Å and the energy in meV/atom above the last step's:
15.935 +2.18 0.537 +2.33
16.255 +1.72 0.533 +2.45
16.090 +0.04 0.061 +0.08
15.996 +0.06 0.053 +0.10
16.036 -0.01 0.018 0.00
Relaxed:
P1; a 5.749, b 9.738, c 9.897, α 85.8, β 74.0, γ 74.5
Zn 0.563 0.836 0.166
Sb 0.084 0.992 0.019
Sb 0.743 0.084 0.385
Sb 0.836 0.381 0.918
Sb 0.148 0.626 0.104
Sb 0.241 0.912 0.625
Sb 0.753 0.782 0.829
Sb 0.345 0.187 0.172
Sb 0.519 0.150 0.825
Sb 0.973 0.688 0.431
Sb 0.110 0.333 0.582
Sb 0.699 0.421 0.341
Sb 0.428 0.564 0.683
O 0.302 0.790 0.080
O 0.859 0.763 0.003
O 0.335 0.951 0.790
O 0.824 0.972 0.775
O 0.050 0.039 0.231
O 0.550 0.015 0.249
O 0.097 0.229 0.963
O 0.597 0.238 0.987
O 0.861 0.253 0.445
O 0.564 0.261 0.296
O 0.270 0.575 0.279
O 0.830 0.711 0.262
O 0.119 0.451 0.745
O 0.826 0.297 0.740
O 0.546 0.740 0.563
O 0.120 0.734 0.707
O 0.426 0.027 0.008
O 0.894 0.503 0.507
O 0.411 0.487 0.509
Zn has 4 O at 1.96–2.10 Å; Sb has 3 to 5 O at 1.93–2.50 Å (uncounted ones from 2.39).
By those neighbours, no two Zn share an anion; the Sb polyhedra share corners and edges with one another and form a three-dimensional network. All the bonds between cations and anions together form a three-dimensional network.

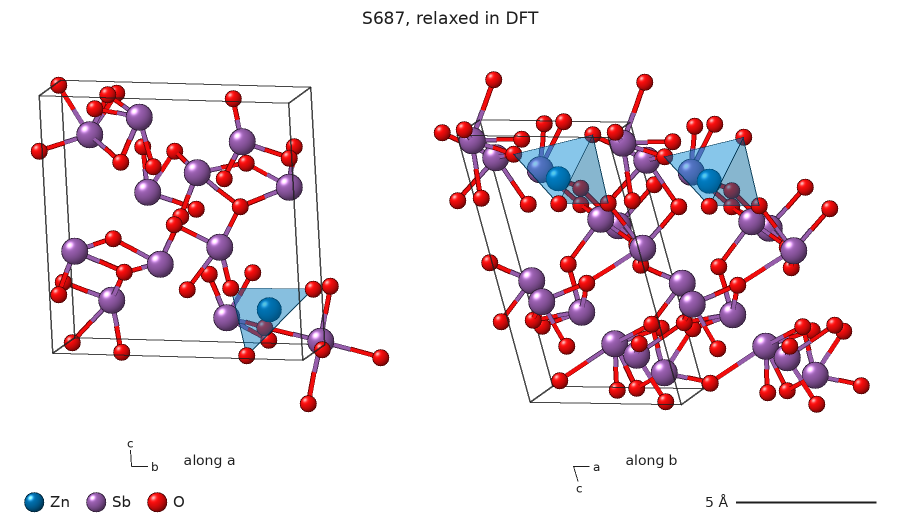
S687, relaxed in DFT, seen along a (left) and along b (right), with its conventional cell outlined. Polyhedra are drawn round Zn.

Volume 16.04 Å³/atom. Energy +22.8 meV/atom above DFT's lowest, where the learned potential had +25.2 above its own lowest of these.
On the final k-mesh, 5×3×3, the largest force is 0.013 eV/Å.
The gap is 2.77 eV, and the smallest direct one 2.88 eV.
The valence top lies at Z, and is 64% O p, 20% Sb s and 12% Sb p. Its inverse masses along x, y and z are 0.13, 0.02 and 0.05 per electron mass.
The conduction bottom lies at V, and is 45% Sb p, 25% O p, 10% Sb d, 10% Sb s and 8% O s. Its inverse masses along x, y and z are 1.04, 0.51 and 0.05 per electron mass.
The relaxation and the bands in r²SCAN+rVV10 took 5318 s on 16 CPU cores (AMD EPYC).
In our DFT code, on that code's own k-mesh, r²SCAN without rVV10 gives a gap of 2.81 eV and the hybrid with 21.1% exact exchange 4.17 eV. That share is 1/ε∞, with ε∞ = 4.74 from r²SCAN's linear response for S1, since this one's own ε∞ wasn't calculated. Adding the shift gives 4.12 eV.
The bands nearest the valence top, in eV from it:
Γ: -1.01 -0.72 -0.62 -0.53 -0.43 -0.33 -0.13 -0.06 3.06 3.20 3.24 3.52 3.58 3.89 4.14 4.26
X: -0.85 -0.72 -0.68 -0.58 -0.48 -0.32 -0.16 -0.07 2.90 3.12 3.34 3.56 3.63 4.05 4.27 4.37
Y: -0.87 -0.76 -0.69 -0.52 -0.49 -0.35 -0.18 -0.13 2.77 3.21 3.55 3.63 3.72 4.12 4.27 4.34
Z: -0.95 -0.83 -0.75 -0.66 -0.48 -0.32 -0.18 0.00 3.28 3.50 3.61 3.77 3.79 3.98 4.08 4.21
R: -0.84 -0.78 -0.72 -0.56 -0.47 -0.41 -0.26 -0.03 3.18 3.50 3.65 3.71 3.90 3.93 4.15 4.32
T: -0.97 -0.92 -0.73 -0.56 -0.50 -0.34 -0.21 -0.01 3.25 3.30 3.56 3.85 3.96 4.03 4.20 4.38
U: -1.02 -0.76 -0.69 -0.61 -0.48 -0.30 -0.26 0.00 3.31 3.47 3.58 3.65 3.84 4.03 4.14 4.34
V: -0.74 -0.67 -0.59 -0.54 -0.51 -0.34 -0.24 -0.13 2.77 3.08 3.55 3.77 3.90 4.09 4.25 4.35
0.5 of the way from Γ to X: -0.86 -0.72 -0.64 -0.57 -0.47 -0.33 -0.16 -0.05 2.97 3.14 3.31 3.54 3.67 4.03 4.15 4.23
0.5 of the way from Y to Γ: -0.92 -0.71 -0.65 -0.56 -0.45 -0.34 -0.17 -0.09 2.87 3.21 3.39 3.57 3.80 3.97 4.11 4.24
0.5 of the way from Γ to Z: -0.90 -0.78 -0.68 -0.58 -0.45 -0.28 -0.14 -0.02 3.12 3.31 3.47 3.63 3.73 3.90 4.21 4.29
0.5 of the way from R to Γ: -0.88 -0.79 -0.66 -0.62 -0.40 -0.32 -0.14 -0.03 3.10 3.28 3.46 3.64 3.89 4.01 4.18 4.26
0.5 of the way from Γ to T: -0.93 -0.81 -0.63 -0.54 -0.43 -0.33 -0.15 -0.02 3.12 3.26 3.39 3.65 3.89 3.96 4.15 4.44
0.5 of the way from U to Γ: -0.91 -0.79 -0.66 -0.60 -0.45 -0.29 -0.11 -0.03 3.15 3.26 3.45 3.69 3.87 3.92 4.08 4.35
0.5 of the way from Γ to V: -0.81 -0.74 -0.66 -0.61 -0.49 -0.32 -0.19 -0.07 2.82 3.19 3.42 3.55 3.82 4.04 4.22 4.34
The density of states per eV and atom, smeared by 0.1 eV, against the energy in eV from the valence top. An orbital's share counts only what lies in the atoms' spheres. Energies with no states are left out. Columns: total, O p, Zn d, Sb s, Sb p.
-8.0: 0.20 0.05 0.00 0.07 0.01
-7.8: 0.21 0.05 0.00 0.07 0.01
-7.6: 0.22 0.06 0.00 0.07 0.01
-7.4: 0.17 0.04 0.00 0.05 0.01
-7.2: 0.10 0.03 0.00 0.03 0.00
-7.0: 0.16 0.04 0.00 0.05 0.01
-6.8: 0.13 0.04 0.01 0.03 0.01
-6.6: 0.12 0.04 0.01 0.02 0.01
-6.4: 0.12 0.05 0.01 0.01 0.01
-6.2: 0.35 0.14 0.05 0.02 0.04
-6.0: 0.58 0.21 0.12 0.02 0.06
-5.8: 0.66 0.22 0.19 0.02 0.06
-5.6: 0.62 0.21 0.18 0.01 0.06
-5.4: 0.65 0.21 0.20 0.01 0.06
-5.2: 0.64 0.22 0.17 0.02 0.07
-5.0: 0.63 0.23 0.14 0.01 0.07
-4.8: 0.62 0.26 0.09 0.01 0.07
-4.6: 0.63 0.28 0.06 0.01 0.08
-4.4: 0.58 0.27 0.04 0.01 0.07
-4.2: 0.49 0.24 0.03 0.01 0.06
-4.0: 0.50 0.25 0.02 0.01 0.06
-3.8: 0.54 0.28 0.02 0.01 0.06
-3.6: 0.59 0.31 0.02 0.01 0.06
-3.4: 0.64 0.35 0.02 0.01 0.07
-3.2: 0.61 0.34 0.01 0.01 0.06
-3.0: 0.67 0.39 0.01 0.01 0.06
-2.8: 0.74 0.45 0.01 0.01 0.05
-2.6: 0.75 0.47 0.01 0.01 0.05
-2.4: 0.78 0.50 0.02 0.01 0.04
-2.2: 0.91 0.59 0.02 0.01 0.04
-2.0: 0.85 0.56 0.01 0.01 0.03
-1.8: 0.78 0.52 0.01 0.01 0.03
-1.6: 0.74 0.49 0.01 0.01 0.03
-1.4: 0.62 0.39 0.01 0.02 0.03
-1.2: 0.50 0.28 0.01 0.03 0.04
-1.0: 0.32 0.16 0.00 0.03 0.03
-0.8: 0.54 0.26 0.00 0.06 0.06
-0.6: 0.56 0.27 0.00 0.07 0.07
-0.4: 0.47 0.23 0.00 0.06 0.05
-0.2: 0.46 0.23 0.00 0.07 0.05
0.0: 0.26 0.13 0.00 0.04 0.03
0.2: 0.01 0.01 0.00 0.00 0.00
2.8: 0.06 0.01 0.00 0.00 0.02
3.0: 0.13 0.02 0.00 0.01 0.03
3.2: 0.27 0.04 0.00 0.01 0.07
3.4: 0.30 0.04 0.00 0.01 0.08
3.6: 0.37 0.05 0.00 0.02 0.10
3.8: 0.35 0.05 0.00 0.01 0.10
4.0: 0.38 0.06 0.00 0.02 0.11
4.2: 0.39 0.06 0.00 0.02 0.11
4.4: 0.34 0.05 0.00 0.01 0.10
4.6: 0.39 0.06 0.00 0.02 0.11
4.8: 0.41 0.07 0.00 0.02 0.12
5.0: 0.41 0.07 0.00 0.02 0.12
5.2: 0.43 0.08 0.00 0.02 0.13
5.4: 0.40 0.07 0.00 0.02 0.12
5.6: 0.39 0.07 0.00 0.01 0.12
5.8: 0.49 0.09 0.00 0.02 0.16
6.0: 0.50 0.10 0.00 0.02 0.17
6.2: 0.48 0.09 0.00 0.02 0.17
6.4: 0.49 0.10 0.00 0.02 0.17
6.6: 0.45 0.09 0.00 0.02 0.16
6.8: 0.47 0.09 0.00 0.02 0.16
7.0: 0.46 0.09 0.00 0.02 0.16
7.2: 0.45 0.09 0.00 0.02 0.15
7.4: 0.48 0.10 0.00 0.03 0.17
7.6: 0.42 0.09 0.00 0.02 0.14
7.8: 0.40 0.09 0.00 0.02 0.13
8.0: 0.42 0.10 0.00 0.03 0.14
8.2: 0.34 0.08 0.00 0.02 0.11

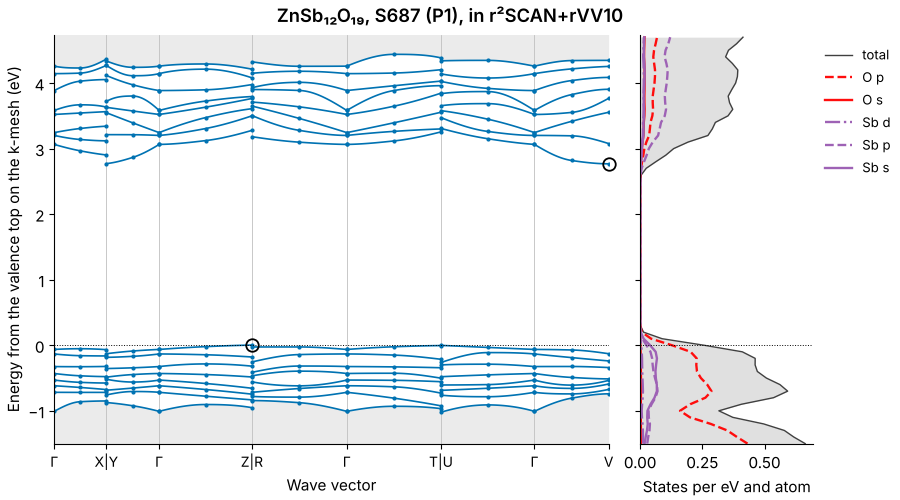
Bands and density of states of S687, in its cell of 32 atoms. The gap is 2.77 eV and indirect. The valence top lies at Z with most weight on O p, and the conduction bottom at V with most on Sb p. Dots are calculated levels and lines join them in order of energy; only 16 bands round the valence top were kept, and any others lie in the grey areas. Rings mark the band edges.
